# The electronic structure of Be6Si2SeCl24, state by state

The nominal charges in Be6Si2SeCl24 are Be +2, Si +4, Se +4 and Cl -1. A search with a learned interatomic potential found its low states, of which a few were chosen to stand for the rest. The states were relaxed in DFT (VASP 6.6.1, r²SCAN+rVV10, PAW, a cutoff of 600 eV, no spin-orbit coupling and no U), keeping their symmetry. They were picked by the potential's energies, as the lowest states of the close polymorphs and of some unlike ones, with samples of the orderings, so some low states are left out. The relaxations used a coarser k-mesh than the final energies and bands. A structure is given by its space group, its conventional cell in Å and degrees, and one atom of each site, with its Wyckoff position and fractional coordinates. Wave vectors and meshes refer to the primitive cell that was calculated, which isn't always the one printed. An atom's neighbours are those within 1.2 times the distance of its nearest, with each distance scaled by the two atoms' covalent radii, and any within the sum of those radii.

F1-1, one ordering of polymorph F1, has 33 atoms in the cell that was calculated.
Its relaxation, from the learned potential's structure, with the volume in Å³/atom, the pressure in GPa, the largest force in eV/Å and the energy in meV/atom above the last step's:
23.640 +0.78 0.506 +1.27
24.116 +0.53 0.498 +1.62
23.634 +0.08 0.059 +0.03
23.609 +0.06 0.034 0.00
Relaxed:
P1; a 6.018, b 11.710, c 11.959, α 73.1, β 76.9, γ 79.3
Be 0.246 0.962 0.049
Be 0.729 0.440 0.563
Be 0.561 0.611 0.393
Be 0.719 0.115 0.011
Be 0.919 0.260 0.722
Be 0.402 0.781 0.222
Si 0.222 0.469 0.039
Si 0.881 0.799 0.707
Se 0.271 0.130 0.342
Cl 0.953 0.965 0.992
Cl 0.777 0.458 0.382
Cl 0.065 0.322 0.139
Cl 0.413 0.105 0.964
Cl 0.007 0.617 0.064
Cl 0.681 0.126 0.178
Cl 0.518 0.464 0.092
Cl 0.181 0.935 0.234
Cl 0.272 0.629 0.324
Cl 0.132 0.127 0.692
Cl 0.432 0.982 0.462
Cl 0.689 0.765 0.289
Cl 0.921 0.132 0.440
Cl 0.943 0.796 0.534
Cl 0.366 0.277 0.388
Cl 0.506 0.595 0.568
Cl 0.608 0.286 0.660
Cl 0.451 0.802 0.045
Cl 0.738 0.650 0.807
Cl 0.018 0.430 0.624
Cl 0.662 0.947 0.728
Cl 0.281 0.463 0.868
Cl 0.181 0.799 0.755
Cl 0.836 0.267 0.899
Be has 4 Cl at 1.90–2.11 Å; Si has 4 Cl at 2.01–2.05 Å; Se has 3 Cl at 2.14–2.17 Å.
By those neighbours, the Be polyhedra share corners and edges with one another and form sheets; no two Si share an anion; no two Se share an anion. All the bonds between cations and anions together form isolated groups and sheets.

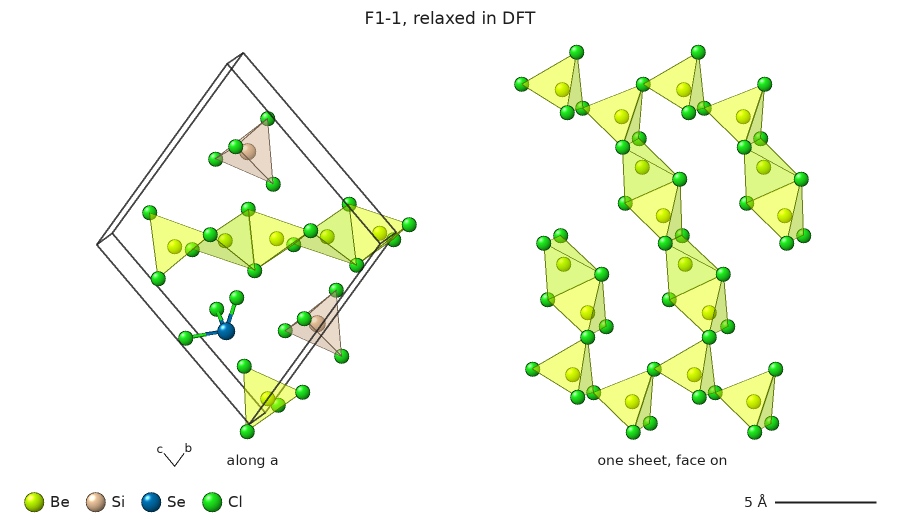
F1-1, relaxed in DFT, seen along a (left) and as one sheet, face on (right), with its conventional cell outlined. Polyhedra are drawn round Be and Si.

Volume 23.61 Å³/atom. Energy +1.2 meV/atom above DFT's lowest, where the learned potential had 0.0 above its own lowest of these.
On the final k-mesh, 4×2×2, the largest force is 0.037 eV/Å.
The gap is 2.20 eV, and the smallest direct one 2.24 eV.
The valence top lies at k = (0.000, 0.000, 0.000) in the calculated cell's axes, and is 99% Cl p. Its inverse masses along x, y and z are 0.36, 0.00 and 0.04 per electron mass.
The conduction bottom lies at k = (0.500, 0.500, 0.000) in the calculated cell's axes, and is 47% Se p, 41% Cl p and 8% Se s. Its inverse masses along x, y and z are 0.10, 0.09 and 0.01 per electron mass.
The relaxation and the bands in r²SCAN+rVV10 took 552 s on 16 CPU cores (AMD EPYC).
In our DFT code, on that code's own k-mesh, r²SCAN without rVV10 gives a gap of 2.21 eV and the hybrid with 36.5% exact exchange 5.06 eV. That share is 1/ε∞, with ε∞ = 2.74 from r²SCAN's linear response for F2-1, since this one's own ε∞ wasn't calculated. Adding the shift gives 5.04 eV.
The density of states per eV and atom, smeared by 0.1 eV, against the energy in eV from the valence top. An orbital's share counts only what lies in the atoms' spheres. Energies with no states are left out. Columns: total, Be s, Be p, Si s, Si p, Cl p, Se p.
-7.6: 0.10 0.00 0.00 0.02 0.00 0.02 0.00
-7.4: 0.22 0.00 0.00 0.05 0.00 0.04 0.00
-7.2: 0.24 0.00 0.00 0.05 0.00 0.05 0.00
-7.0: 0.05 0.00 0.00 0.01 0.00 0.01 0.00
-6.8: 0.01 0.00 0.00 0.00 0.00 0.00 0.00
-6.6: 0.24 0.00 0.00 0.00 0.00 0.06 0.06
-6.4: 0.33 0.00 0.00 0.00 0.00 0.08 0.08
-6.2: 0.03 0.00 0.00 0.00 0.00 0.01 0.01
-6.0: 0.02 0.00 0.00 0.00 0.00 0.00 0.01
-5.8: 0.24 0.00 0.00 0.00 0.00 0.05 0.05
-5.6: 0.04 0.00 0.00 0.00 0.00 0.01 0.01
-5.4: 0.02 0.00 0.00 0.00 0.00 0.01 0.00
-5.2: 0.21 0.03 0.00 0.00 0.00 0.06 0.00
-5.0: 0.63 0.05 0.01 0.00 0.02 0.19 0.00
-4.8: 0.97 0.05 0.01 0.00 0.06 0.30 0.00
-4.6: 0.99 0.04 0.01 0.00 0.07 0.31 0.00
-4.4: 0.59 0.02 0.01 0.00 0.04 0.18 0.00
-4.2: 0.48 0.02 0.03 0.00 0.01 0.15 0.00
-4.0: 0.51 0.01 0.04 0.00 0.00 0.16 0.00
-3.8: 0.41 0.00 0.03 0.00 0.00 0.14 0.00
-3.6: 0.46 0.01 0.03 0.00 0.00 0.16 0.00
-3.4: 0.63 0.01 0.03 0.00 0.00 0.22 0.00
-3.2: 0.77 0.00 0.03 0.00 0.00 0.27 0.00
-3.0: 0.89 0.00 0.03 0.00 0.00 0.32 0.00
-2.8: 1.05 0.00 0.03 0.00 0.00 0.39 0.00
-2.6: 1.14 0.00 0.03 0.00 0.00 0.44 0.00
-2.4: 1.30 0.00 0.03 0.00 0.00 0.51 0.00
-2.2: 1.22 0.00 0.03 0.00 0.00 0.50 0.00
-2.0: 1.29 0.00 0.03 0.00 0.00 0.53 0.00
-1.8: 1.28 0.00 0.02 0.00 0.00 0.54 0.00
-1.6: 1.36 0.00 0.02 0.00 0.00 0.58 0.00
-1.4: 1.34 0.00 0.01 0.00 0.00 0.58 0.00
-1.2: 1.04 0.00 0.01 0.00 0.00 0.46 0.00
-1.0: 0.91 0.00 0.01 0.00 0.00 0.40 0.00
-0.8: 0.21 0.00 0.00 0.00 0.00 0.09 0.00
-0.2: 0.18 0.00 0.00 0.00 0.00 0.08 0.00
0.0: 0.40 0.00 0.00 0.00 0.00 0.17 0.00
0.2: 0.02 0.00 0.00 0.00 0.00 0.01 0.00
2.0: 0.02 0.00 0.00 0.00 0.00 0.00 0.00
2.2: 0.22 0.00 0.00 0.00 0.00 0.05 0.06
2.4: 0.23 0.00 0.00 0.00 0.00 0.05 0.07
2.6: 0.27 0.00 0.00 0.00 0.00 0.06 0.09
2.8: 0.16 0.00 0.00 0.00 0.00 0.04 0.05
3.0: 0.01 0.00 0.00 0.00 0.00 0.00 0.00
5.2: 0.02 0.00 0.00 0.01 0.00 0.00 0.00
5.4: 0.24 0.00 0.00 0.06 0.00 0.05 0.00
5.6: 0.25 0.00 0.00 0.06 0.00 0.05 0.00
5.8: 0.10 0.00 0.00 0.02 0.00 0.02 0.00
6.0: 0.06 0.00 0.00 0.00 0.01 0.00 0.00
6.2: 0.21 0.00 0.00 0.00 0.02 0.02 0.00
6.4: 0.36 0.00 0.01 0.00 0.04 0.03 0.00
6.6: 0.52 0.00 0.01 0.00 0.07 0.04 0.00
6.8: 0.56 0.00 0.01 0.00 0.07 0.05 0.00
7.0: 0.42 0.01 0.03 0.00 0.03 0.03 0.00
7.2: 0.46 0.02 0.05 0.00 0.01 0.03 0.00
7.4: 0.55 0.02 0.06 0.00 0.01 0.03 0.00
7.6: 0.62 0.04 0.07 0.00 0.01 0.04 0.00
7.8: 0.62 0.04 0.07 0.00 0.00 0.04 0.00
8.0: 0.66 0.04 0.07 0.00 0.00 0.04 0.00
8.2: 0.65 0.04 0.06 0.00 0.00 0.04 0.00
8.4: 0.73 0.04 0.07 0.00 0.00 0.04 0.00
8.6: 0.71 0.03 0.07 0.00 0.00 0.04 0.00
8.8: 0.78 0.03 0.07 0.00 0.00 0.05 0.00
9.0: 0.68 0.02 0.07 0.00 0.00 0.04 0.00

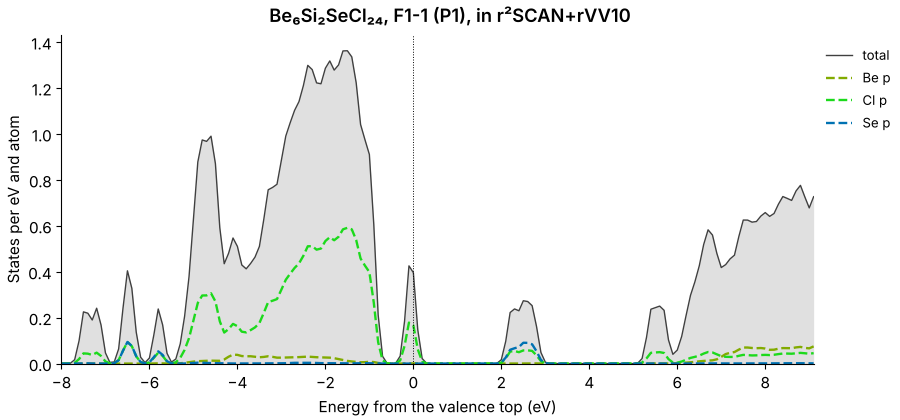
Density of states of F1-1, smeared by 0.1 eV. The gap on the k-mesh is 2.20 eV. The valence top has most weight on Cl p, and the conduction bottom on Se p. No bands along a path were calculated for this cell of 33 atoms.

F1-SQS, a special quasirandom structure of polymorph F1, has 33 atoms in the cell that was calculated.
Relaxed:
P1; a 5.901, b 12.024, c 12.612, α 71.3, β 76.6, γ 83.8
Be 0.728 0.046 0.948
Be 0.285 0.565 0.454
Be 0.440 0.388 0.614
Be 0.181 0.904 0.100
Be 0.132 0.735 0.289
Be 0.594 0.216 0.777
Si 0.286 0.037 0.460
Si 0.164 0.388 0.129
Se 0.512 0.678 0.799
Cl 0.069 0.023 0.969
Cl 0.366 0.395 0.461
Cl 0.513 0.095 0.309
Cl 0.537 0.925 0.079
Cl 0.384 0.083 0.583
Cl 0.087 0.229 0.128
Cl 0.965 0.109 0.446
Cl 0.639 0.218 0.931
Cl 0.770 0.328 0.629
Cl 0.113 0.732 0.131
Cl 0.108 0.508 0.982
Cl 0.263 0.272 0.756
Cl 0.499 0.393 0.139
Cl 0.767 0.515 0.793
Cl 0.953 0.427 0.265
Cl 0.357 0.559 0.607
Cl 0.464 0.683 0.315
Cl 0.698 0.044 0.792
Cl 0.741 0.797 0.659
Cl 0.955 0.623 0.434
Cl 0.624 0.700 0.941
Cl 0.279 0.860 0.505
Cl 0.205 0.819 0.809
Cl 0.045 0.909 0.264
Be has 4 Cl at 2.00–2.09 Å; Si has 4 Cl at 2.02–2.03 Å; Se has 4 Cl at 2.15–2.36 Å.
By those neighbours, the Be polyhedra share corners and edges with one another and form sheets; no two Si share an anion; no two Se share an anion. All the bonds between cations and anions together form isolated groups and sheets.
Volume 24.97 Å³/atom. Energy +20.3 meV/atom above DFT's lowest, where the learned potential had +18.1 above its own lowest of these.
On the final k-mesh, 4×2×2, the largest force is 0.029 eV/Å.
The gap is 2.91 eV, and the smallest direct one 2.92 eV.
The valence top lies at k = (0.000, 0.500, 0.500) in the calculated cell's axes, and is 85% Cl p, 10% Se s and 3% Se p. Its inverse masses along x, y and z are 0.15, 0.04 and 0.00 per electron mass.
The conduction bottom lies at k = (0.500, 0.000, 0.500) in the calculated cell's axes, and is 48% Se p, 39% Cl p and 8% Se s. Its inverse masses along x, y and z are 0.02, 0.02 and 0.00 per electron mass.
The relaxation and the bands in r²SCAN+rVV10 took 1502 s on 16 CPU cores (Intel(R) Xeon(R) Processor).
In our DFT code, on that code's own k-mesh, r²SCAN without rVV10 gives a gap of 2.92 eV and the hybrid with 36.5% exact exchange 5.47 eV. That share is 1/ε∞, with ε∞ = 2.74 from r²SCAN's linear response for F2-1, since this one's own ε∞ wasn't calculated. Adding the shift gives 5.46 eV.

F2-1, one ordering of polymorph F2, has 33 atoms in the cell that was calculated.
Its relaxation, from the learned potential's structure, with the volume in Å³/atom, the pressure in GPa, the largest force in eV/Å and the energy in meV/atom above the last step's:
24.210 +0.76 0.454 +1.34
24.697 +0.53 0.444 +1.64
24.162 +0.09 0.050 +0.01
24.179 +0.07 0.018 0.00
Relaxed:
P1; a 6.129, b 9.572, c 14.186, α 77.1, β 87.6, γ 79.6
Be 0.419 0.501 0.885
Be 0.252 0.500 0.719
Be 0.083 0.496 0.551
Be 0.918 0.495 0.385
Be 0.754 0.496 0.218
Be 0.588 0.497 0.051
Si 0.074 0.997 0.039
Si 0.409 0.995 0.372
Se 0.470 0.034 0.682
Cl 0.535 0.659 0.931
Cl 0.473 0.337 0.005
Cl 0.098 0.550 0.840
Cl 0.571 0.451 0.763
Cl 0.179 0.919 0.755
Cl 0.899 0.046 0.155
Cl 0.678 0.832 0.669
Cl 0.018 0.171 0.926
Cl 0.192 0.658 0.597
Cl 0.134 0.337 0.676
Cl 0.765 0.551 0.505
Cl 0.237 0.440 0.433
Cl 0.314 0.822 0.337
Cl 0.712 0.179 0.591
Cl 0.221 0.042 0.487
Cl 0.586 0.058 0.819
Cl 0.869 0.656 0.264
Cl 0.804 0.336 0.339
Cl 0.435 0.549 0.172
Cl 0.908 0.443 0.098
Cl 0.975 0.824 0.005
Cl 0.358 0.170 0.261
Cl 0.401 0.949 0.070
Cl 0.733 0.947 0.408
Be has 4 Cl at 2.02–2.05 Å; Si has 4 Cl at 2.01–2.04 Å; Se has 4 Cl at 2.16–2.36 Å.
By those neighbours, the Be polyhedra share edges with one another and form chains; no two Si share an anion; no two Se share an anion. All the bonds between cations and anions together form isolated groups and chains.

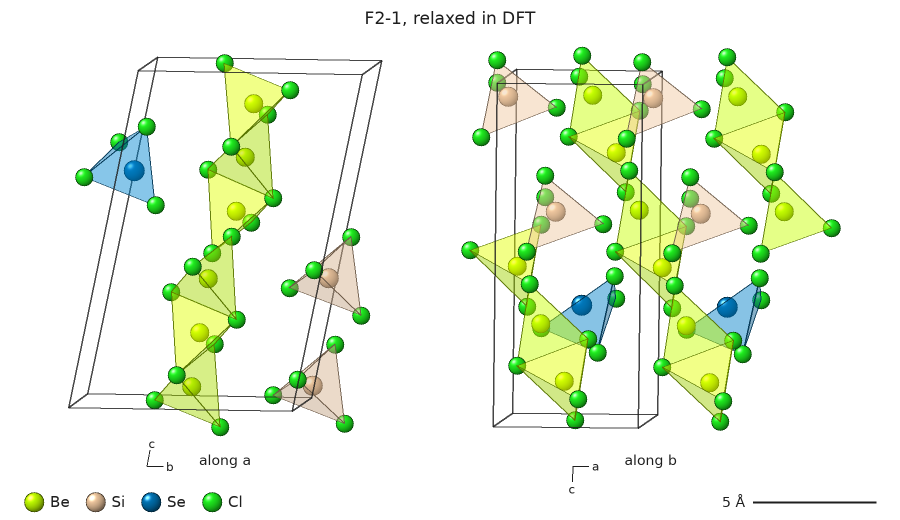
F2-1, relaxed in DFT, seen along a (left) and along b (right), with its conventional cell outlined. Polyhedra are drawn round Be, Si and Se.

Volume 24.18 Å³/atom. Energy 0.0 meV/atom above DFT's lowest, where the learned potential had +0.1 above its own lowest of these.
On the final k-mesh, 4×3×2, the largest force is 0.020 eV/Å.
The gap is 2.89 eV, and the smallest direct one 2.94 eV.
The valence top lies at k = (0.000, 0.333, 0.000) in the calculated cell's axes, and is 86% Cl p and 10% Se s. Its inverse masses along x, y and z are 0.16, 0.05 and 0.01 per electron mass.
The conduction bottom lies at k = (0.500, 0.000, 0.500) in the calculated cell's axes, and is 50% Se p, 38% Cl p and 7% Se s. Its inverse masses along x, y and z are 0.08, 0.09 and 0.02 per electron mass.
The relaxation and the bands in r²SCAN+rVV10 took 1295 s on 16 CPU cores (AMD EPYC).
In our DFT code, on that code's own k-mesh, r²SCAN without rVV10 gives a gap of 2.90 eV and the hybrid with 36.5% exact exchange 5.44 eV. That share is 1/ε∞, with ε∞ = 2.74 from r²SCAN's linear response for this state. Adding the shift gives 5.42 eV.
The bands nearest the valence top, in eV from it:
Γ: -1.12 -1.00 -0.90 -0.62 -0.56 -0.50 -0.41 -0.01 2.94 3.21 4.08 5.59 5.77 6.20 6.87 6.94
X: -1.07 -1.01 -0.98 -0.83 -0.49 -0.34 -0.33 -0.10 2.89 3.15 4.14 5.68 5.80 6.51 6.61 6.80
Y: -1.09 -0.99 -0.92 -0.64 -0.55 -0.50 -0.41 -0.01 2.93 3.21 4.08 5.65 5.76 6.30 6.68 6.94
Z: -1.08 -1.04 -0.97 -0.62 -0.59 -0.51 -0.41 0.00 2.94 3.21 4.07 5.73 5.80 6.53 6.78 6.92
R: -1.06 -0.99 -0.91 -0.84 -0.49 -0.34 -0.33 -0.11 2.90 3.16 4.13 5.69 5.81 6.32 6.42 6.71
T: -1.04 -1.02 -1.00 -0.62 -0.60 -0.51 -0.41 0.00 2.94 3.21 4.07 5.72 5.80 6.50 6.82 6.93
U: -1.06 -0.99 -0.95 -0.85 -0.49 -0.34 -0.33 -0.11 2.90 3.16 4.13 5.69 5.80 6.39 6.46 6.68
V: -1.09 -1.02 -0.94 -0.85 -0.49 -0.33 -0.32 -0.11 2.89 3.15 4.14 5.68 5.80 6.52 6.58 6.81
0.2 of the way from Γ to X: -1.11 -1.01 -0.90 -0.64 -0.56 -0.48 -0.40 -0.02 2.93 3.21 4.08 5.62 5.77 6.25 6.84 6.91
0.4 of the way from Γ to X: -1.09 -1.03 -0.91 -0.69 -0.54 -0.45 -0.38 -0.03 2.92 3.19 4.10 5.67 5.78 6.39 6.75 6.80
0.6 of the way from Γ to X: -1.06 -1.04 -0.93 -0.76 -0.52 -0.40 -0.36 -0.06 2.90 3.17 4.12 5.69 5.79 6.59 6.64 6.71
0.8 of the way from Γ to X: -1.06 -1.02 -0.96 -0.81 -0.50 -0.35 -0.34 -0.09 2.89 3.16 4.13 5.69 5.80 6.55 6.63 6.81
0.2 of the way from Y to Γ: -1.09 -0.99 -0.92 -0.63 -0.56 -0.50 -0.41 -0.01 2.93 3.21 4.08 5.65 5.76 6.28 6.70 6.94
0.4 of the way from Y to Γ: -1.10 -0.99 -0.92 -0.63 -0.56 -0.50 -0.41 -0.01 2.93 3.21 4.08 5.63 5.76 6.25 6.75 6.94
0.6 of the way from Y to Γ: -1.11 -1.00 -0.91 -0.63 -0.56 -0.50 -0.41 -0.01 2.93 3.21 4.08 5.61 5.77 6.22 6.81 6.94
0.8 of the way from Y to Γ: -1.12 -1.00 -0.91 -0.62 -0.56 -0.50 -0.41 -0.01 2.94 3.21 4.08 5.60 5.77 6.20 6.85 6.94
0.2 of the way from Γ to Z: -1.12 -1.01 -0.91 -0.62 -0.56 -0.50 -0.41 -0.01 2.94 3.21 4.08 5.61 5.78 6.22 6.86 6.93
0.4 of the way from Γ to Z: -1.10 -1.02 -0.92 -0.62 -0.57 -0.50 -0.41 -0.01 2.94 3.21 4.07 5.65 5.78 6.28 6.83 6.93
0.6 of the way from Γ to Z: -1.08 -1.04 -0.94 -0.62 -0.58 -0.51 -0.41 0.00 2.94 3.21 4.07 5.69 5.79 6.37 6.80 6.92
0.8 of the way from Γ to Z: -1.07 -1.05 -0.96 -0.62 -0.59 -0.51 -0.41 0.00 2.94 3.21 4.07 5.72 5.80 6.47 6.79 6.92
0.2 of the way from R to Γ: -1.07 -1.00 -0.92 -0.82 -0.50 -0.36 -0.34 -0.09 2.91 3.17 4.13 5.70 5.81 6.38 6.46 6.75
0.4 of the way from R to Γ: -1.06 -1.01 -0.92 -0.76 -0.53 -0.40 -0.36 -0.05 2.91 3.18 4.12 5.70 5.81 6.54 6.58 6.69
0.6 of the way from R to Γ: -1.06 -1.02 -0.91 -0.69 -0.55 -0.45 -0.38 -0.02 2.92 3.19 4.10 5.69 5.79 6.44 6.70 6.78
0.8 of the way from R to Γ: -1.10 -1.01 -0.91 -0.64 -0.56 -0.49 -0.40 -0.01 2.93 3.21 4.08 5.63 5.78 6.26 6.83 6.90
0.2 of the way from Γ to T: -1.12 -1.00 -0.91 -0.62 -0.56 -0.50 -0.41 -0.01 2.94 3.21 4.08 5.61 5.78 6.22 6.86 6.93
0.4 of the way from Γ to T: -1.10 -1.01 -0.93 -0.62 -0.57 -0.51 -0.41 -0.01 2.94 3.21 4.07 5.65 5.78 6.29 6.83 6.93
0.6 of the way from Γ to T: -1.07 -1.02 -0.95 -0.62 -0.59 -0.51 -0.41 0.00 2.94 3.21 4.07 5.69 5.79 6.38 6.81 6.93
0.8 of the way from Γ to T: -1.05 -1.03 -0.98 -0.62 -0.59 -0.51 -0.41 0.00 2.94 3.21 4.07 5.71 5.80 6.47 6.82 6.93
0.2 of the way from U to Γ: -1.06 -1.02 -0.93 -0.83 -0.51 -0.36 -0.34 -0.09 2.91 3.17 4.13 5.69 5.81 6.43 6.50 6.73
0.4 of the way from U to Γ: -1.05 -1.04 -0.91 -0.77 -0.53 -0.40 -0.36 -0.05 2.91 3.18 4.12 5.70 5.81 6.54 6.63 6.66
0.6 of the way from U to Γ: -1.08 -1.04 -0.90 -0.69 -0.55 -0.44 -0.38 -0.02 2.92 3.19 4.10 5.69 5.79 6.42 6.69 6.80
0.8 of the way from U to Γ: -1.11 -1.02 -0.90 -0.64 -0.56 -0.48 -0.40 -0.01 2.93 3.21 4.08 5.63 5.78 6.25 6.82 6.92
0.2 of the way from Γ to V: -1.10 -1.01 -0.91 -0.64 -0.56 -0.48 -0.40 -0.02 2.93 3.21 4.08 5.62 5.77 6.25 6.84 6.89
0.4 of the way from Γ to V: -1.07 -1.02 -0.92 -0.70 -0.54 -0.44 -0.38 -0.03 2.92 3.19 4.10 5.67 5.78 6.42 6.77 6.81
0.6 of the way from Γ to V: -1.07 -1.02 -0.94 -0.77 -0.52 -0.39 -0.36 -0.06 2.90 3.17 4.12 5.69 5.79 6.62 6.65 6.71
0.8 of the way from Γ to V: -1.09 -1.03 -0.94 -0.83 -0.50 -0.35 -0.33 -0.09 2.89 3.16 4.13 5.69 5.80 6.55 6.61 6.83
The density of states per eV and atom, smeared by 0.1 eV, against the energy in eV from the valence top. An orbital's share counts only what lies in the atoms' spheres. Energies with no states are left out. Columns: total, Be s, Be p, Si s, Si p, Cl p, Se p.
-7.4: 0.01 0.00 0.00 0.00 0.00 0.00 0.00
-7.2: 0.25 0.00 0.00 0.06 0.00 0.05 0.00
-7.0: 0.32 0.00 0.00 0.07 0.00 0.06 0.00
-6.8: 0.03 0.00 0.00 0.01 0.00 0.01 0.00
-5.8: 0.06 0.00 0.00 0.00 0.00 0.02 0.01
-5.6: 0.23 0.00 0.00 0.00 0.00 0.05 0.05
-5.4: 0.02 0.00 0.00 0.00 0.00 0.00 0.00
-5.2: 0.19 0.00 0.00 0.00 0.00 0.04 0.04
-5.0: 0.34 0.01 0.00 0.00 0.00 0.08 0.06
-4.8: 0.80 0.07 0.02 0.00 0.01 0.22 0.03
-4.6: 1.24 0.10 0.02 0.00 0.04 0.37 0.01
-4.4: 1.31 0.05 0.01 0.00 0.10 0.41 0.01
-4.2: 0.55 0.01 0.02 0.00 0.04 0.17 0.00
-4.0: 0.35 0.01 0.03 0.00 0.00 0.11 0.00
-3.8: 0.64 0.01 0.05 0.00 0.00 0.20 0.00
-3.6: 0.44 0.00 0.04 0.00 0.00 0.14 0.00
-3.4: 0.44 0.00 0.04 0.00 0.00 0.15 0.00
-3.2: 0.43 0.00 0.04 0.00 0.00 0.15 0.00
-3.0: 0.27 0.00 0.02 0.00 0.00 0.10 0.00
-2.8: 0.65 0.00 0.02 0.00 0.00 0.24 0.00
-2.6: 1.17 0.00 0.02 0.00 0.00 0.43 0.00
-2.4: 1.28 0.00 0.03 0.00 0.00 0.49 0.00
-2.2: 1.30 0.00 0.03 0.00 0.00 0.51 0.00
-2.0: 1.34 0.00 0.04 0.00 0.00 0.54 0.00
-1.8: 1.29 0.00 0.03 0.00 0.00 0.54 0.00
-1.6: 1.24 0.00 0.01 0.00 0.00 0.53 0.00
-1.4: 1.52 0.00 0.01 0.00 0.00 0.66 0.00
-1.2: 1.60 0.00 0.01 0.00 0.00 0.71 0.00
-1.0: 0.88 0.00 0.00 0.00 0.00 0.39 0.00
-0.8: 0.30 0.00 0.00 0.00 0.00 0.13 0.00
-0.6: 0.39 0.00 0.00 0.00 0.00 0.17 0.00
-0.4: 0.53 0.00 0.00 0.00 0.00 0.23 0.00
-0.2: 0.18 0.00 0.00 0.00 0.00 0.07 0.00
0.0: 0.21 0.00 0.00 0.00 0.00 0.08 0.00
0.2: 0.01 0.00 0.00 0.00 0.00 0.01 0.00
2.8: 0.13 0.00 0.00 0.00 0.00 0.03 0.04
3.0: 0.22 0.00 0.00 0.00 0.00 0.05 0.06
3.2: 0.24 0.00 0.00 0.00 0.00 0.05 0.08
3.4: 0.02 0.00 0.00 0.00 0.00 0.00 0.01
4.0: 0.14 0.00 0.00 0.00 0.00 0.03 0.05
4.2: 0.16 0.00 0.00 0.00 0.00 0.04 0.05
5.4: 0.01 0.00 0.00 0.00 0.00 0.00 0.00
5.6: 0.19 0.00 0.00 0.05 0.00 0.04 0.00
5.8: 0.37 0.00 0.00 0.09 0.00 0.07 0.00
6.0: 0.04 0.00 0.00 0.01 0.00 0.01 0.00
6.2: 0.03 0.00 0.00 0.00 0.00 0.00 0.00
6.4: 0.17 0.00 0.00 0.00 0.02 0.01 0.00
6.6: 0.37 0.00 0.01 0.00 0.04 0.03 0.00
6.8: 0.52 0.00 0.01 0.00 0.07 0.04 0.00
7.0: 0.66 0.01 0.01 0.00 0.09 0.06 0.00
7.2: 0.36 0.00 0.03 0.00 0.02 0.03 0.00
7.4: 0.45 0.01 0.05 0.00 0.01 0.03 0.00
7.6: 0.68 0.03 0.07 0.00 0.01 0.04 0.00
7.8: 0.75 0.03 0.09 0.00 0.01 0.05 0.00
8.0: 0.76 0.05 0.08 0.00 0.01 0.05 0.00
8.2: 0.60 0.04 0.06 0.00 0.00 0.03 0.00
8.4: 0.58 0.04 0.05 0.00 0.00 0.04 0.00
8.6: 0.65 0.04 0.07 0.00 0.00 0.04 0.00
8.8: 0.58 0.03 0.06 0.00 0.00 0.04 0.00
9.0: 0.68 0.03 0.08 0.00 0.00 0.04 0.00
9.2: 0.72 0.02 0.08 0.00 0.00 0.04 0.00
9.4: 0.80 0.02 0.11 0.00 0.00 0.05 0.00
9.6: 0.87 0.02 0.10 0.00 0.00 0.05 0.00
9.8: 0.95 0.01 0.08 0.00 0.01 0.06 0.00
10.0: 1.04 0.01 0.07 0.00 0.01 0.06 0.00
10.2: 1.01 0.01 0.05 0.00 0.01 0.06 0.00
10.4: 0.98 0.01 0.04 0.00 0.01 0.06 0.00
10.6: 0.96 0.01 0.04 0.00 0.01 0.07 0.00
10.8: 0.95 0.01 0.04 0.00 0.01 0.07 0.00
11.0: 0.86 0.01 0.04 0.00 0.01 0.06 0.00
11.2: 0.80 0.01 0.03 0.00 0.01 0.06 0.00
11.4: 0.83 0.01 0.03 0.00 0.01 0.07 0.00

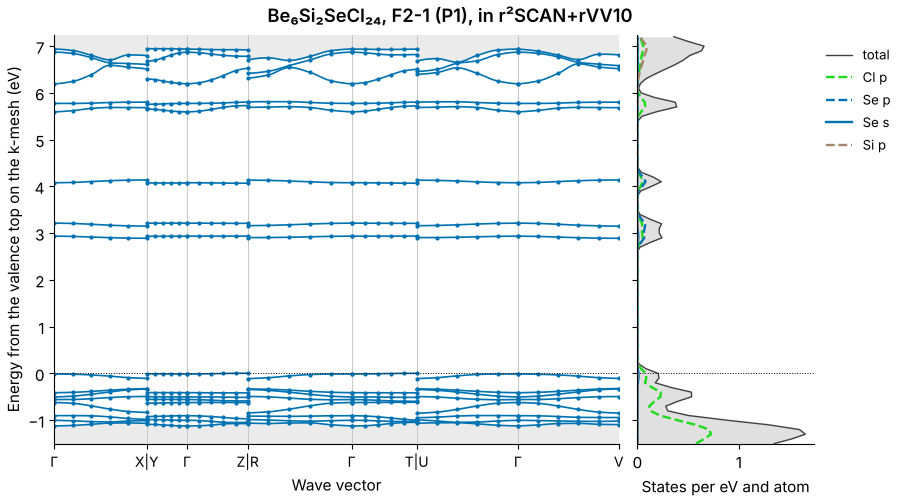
Bands and density of states of F2-1, in its cell of 33 atoms. The gap is 2.89 eV and indirect. The valence top lies at k = (0.00, 0.33, 0.00) in the calculated cell's axes with most weight on Cl p, and the conduction bottom at k = (0.50, 0.00, 0.50) in the calculated cell's axes with most on Se p. Dots are calculated levels and lines join them in order of energy; only 16 bands round the valence top were kept, and any others lie in the grey areas.

S10, an ordered state, has 33 atoms in the cell that was calculated.
Its relaxation, from the learned potential's structure, with the volume in Å³/atom, the pressure in GPa, the largest force in eV/Å and the energy in meV/atom above the last step's:
24.518 +0.75 0.461 +1.41
25.011 +0.55 0.453 +1.74
24.383 +0.10 0.036 +0.07
24.459 +0.03 0.057 +0.12
24.447 +0.08 0.015 0.00
Relaxed:
P1; a 6.139, b 9.642, c 14.151, α 76.5, β 85.8, γ 82.4
Be 0.445 0.500 0.885
Be 0.279 0.494 0.720
Be 0.113 0.491 0.552
Be 0.955 0.492 0.385
Be 0.791 0.499 0.217
Be 0.617 0.504 0.050
Si 0.918 0.002 0.040
Si 0.452 0.991 0.370
Se 0.468 0.031 0.678
Cl 0.574 0.659 0.927
Cl 0.484 0.345 0.010
Cl 0.129 0.541 0.843
Cl 0.594 0.448 0.762
Cl 0.165 0.915 0.751
Cl 0.994 0.055 0.163
Cl 0.666 0.832 0.668
Cl 0.975 0.164 0.925
Cl 0.227 0.651 0.598
Cl 0.154 0.333 0.677
Cl 0.801 0.543 0.507
Cl 0.267 0.439 0.432
Cl 0.358 0.820 0.330
Cl 0.730 0.175 0.589
Cl 0.248 0.033 0.482
Cl 0.566 0.056 0.815
Cl 0.915 0.655 0.264
Cl 0.837 0.336 0.336
Cl 0.475 0.554 0.175
Cl 0.933 0.452 0.092
Cl 0.598 0.965 0.054
Cl 0.422 0.166 0.259
Cl 0.103 0.821 0.021
Cl 0.766 0.945 0.410
Be has 4 Cl at 2.03–2.05 Å; Si has 4 Cl at 2.01–2.04 Å; Se has 4 Cl at 2.15–2.36 Å.
By those neighbours, the Be polyhedra share edges with one another and form chains; no two Si share an anion; no two Se share an anion. All the bonds between cations and anions together form isolated groups and chains.

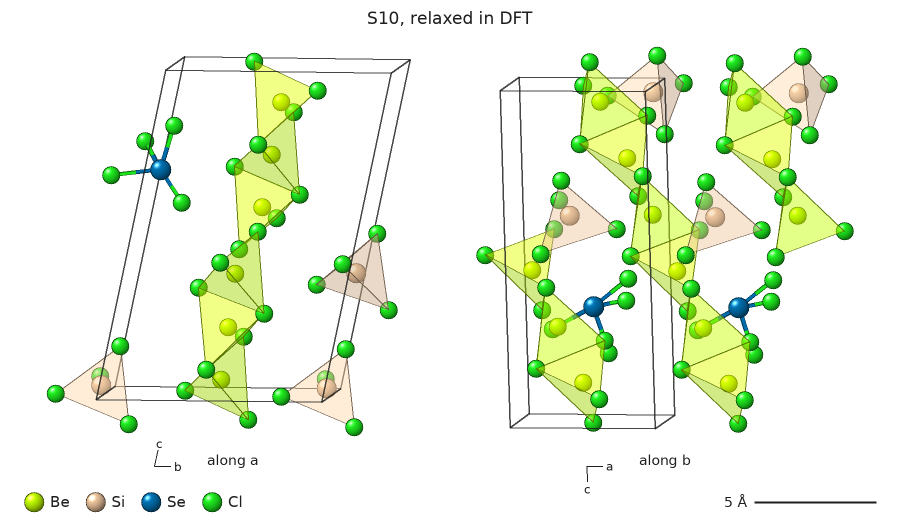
S10, relaxed in DFT, seen along a (left) and along b (right), with its conventional cell outlined. Polyhedra are drawn round Be and Si.

Volume 24.45 Å³/atom. Energy +5.3 meV/atom above DFT's lowest, where the learned potential had +4.9 above its own lowest of these.
On the final k-mesh, 4×3×2, the largest force is 0.011 eV/Å.
The gap is 2.90 eV, and the smallest direct one 2.95 eV.
The valence top lies at k = (0.000, 0.333, 0.500) in the calculated cell's axes, and is 86% Cl p and 10% Se s. Its inverse masses along x, y and z are 0.14, 0.04 and 0.00 per electron mass.
The conduction bottom lies at k = (0.500, 0.000, 0.500) in the calculated cell's axes, and is 50% Se p, 38% Cl p and 7% Se s. Its inverse masses along x, y and z are 0.06, 0.12 and 0.01 per electron mass.
The relaxation and the bands in r²SCAN+rVV10 took 1787 s on 16 CPU cores (Intel(R) Xeon(R) Processor @ 2.80GHz).
In our DFT code, on that code's own k-mesh, r²SCAN without rVV10 gives a gap of 2.91 eV and the hybrid with 36.5% exact exchange 5.46 eV. That share is 1/ε∞, with ε∞ = 2.74 from r²SCAN's linear response for F2-1, since this one's own ε∞ wasn't calculated. Adding the shift gives 5.44 eV.
The density of states per eV and atom, smeared by 0.1 eV, against the energy in eV from the valence top. An orbital's share counts only what lies in the atoms' spheres. Energies with no states are left out. Columns: total, Be s, Be p, Si s, Si p, Cl p, Se p.
-7.4: 0.02 0.00 0.00 0.00 0.00 0.00 0.00
-7.2: 0.28 0.00 0.00 0.06 0.00 0.06 0.00
-7.0: 0.30 0.00 0.00 0.07 0.00 0.06 0.00
-6.8: 0.02 0.00 0.00 0.00 0.00 0.00 0.00
-5.8: 0.08 0.00 0.00 0.00 0.00 0.02 0.02
-5.6: 0.21 0.00 0.00 0.00 0.00 0.05 0.05
-5.4: 0.01 0.00 0.00 0.00 0.00 0.00 0.00
-5.2: 0.18 0.00 0.00 0.00 0.00 0.04 0.03
-5.0: 0.35 0.01 0.00 0.00 0.00 0.08 0.06
-4.8: 0.83 0.07 0.01 0.00 0.01 0.23 0.03
-4.6: 1.28 0.10 0.01 0.00 0.05 0.38 0.01
-4.4: 1.28 0.05 0.01 0.00 0.09 0.40 0.01
-4.2: 0.53 0.01 0.02 0.00 0.03 0.17 0.00
-4.0: 0.34 0.01 0.03 0.00 0.00 0.11 0.00
-3.8: 0.64 0.01 0.05 0.00 0.00 0.20 0.00
-3.6: 0.45 0.00 0.04 0.00 0.00 0.15 0.00
-3.4: 0.44 0.00 0.04 0.00 0.00 0.15 0.00
-3.2: 0.45 0.00 0.04 0.00 0.00 0.16 0.00
-3.0: 0.28 0.00 0.02 0.00 0.00 0.10 0.00
-2.8: 0.64 0.00 0.01 0.00 0.00 0.23 0.00
-2.6: 1.12 0.00 0.02 0.00 0.00 0.41 0.00
-2.4: 1.25 0.00 0.03 0.00 0.00 0.48 0.00
-2.2: 1.32 0.00 0.03 0.00 0.00 0.52 0.00
-2.0: 1.47 0.00 0.04 0.00 0.00 0.59 0.00
-1.8: 1.36 0.00 0.03 0.00 0.00 0.57 0.00
-1.6: 1.17 0.00 0.01 0.00 0.00 0.50 0.00
-1.4: 1.55 0.00 0.01 0.00 0.00 0.68 0.00
-1.2: 1.48 0.00 0.01 0.00 0.00 0.65 0.00
-1.0: 0.88 0.00 0.00 0.00 0.00 0.39 0.00
-0.8: 0.28 0.00 0.00 0.00 0.00 0.12 0.00
-0.6: 0.35 0.00 0.00 0.00 0.00 0.15 0.00
-0.4: 0.54 0.00 0.00 0.00 0.00 0.23 0.00
-0.2: 0.22 0.00 0.00 0.00 0.00 0.09 0.00
0.0: 0.21 0.00 0.00 0.00 0.00 0.09 0.00
0.2: 0.02 0.00 0.00 0.00 0.00 0.01 0.00
2.8: 0.11 0.00 0.00 0.00 0.00 0.02 0.03
3.0: 0.20 0.00 0.00 0.00 0.00 0.04 0.06
3.2: 0.24 0.00 0.00 0.00 0.00 0.05 0.08
3.4: 0.05 0.00 0.00 0.00 0.00 0.01 0.02
4.0: 0.11 0.00 0.00 0.00 0.00 0.03 0.04
4.2: 0.18 0.00 0.00 0.00 0.00 0.04 0.06
4.4: 0.01 0.00 0.00 0.00 0.00 0.00 0.00
5.4: 0.01 0.00 0.00 0.00 0.00 0.00 0.00
5.6: 0.22 0.00 0.00 0.05 0.00 0.04 0.00
5.8: 0.36 0.00 0.00 0.08 0.00 0.07 0.00
6.0: 0.02 0.00 0.00 0.01 0.00 0.00 0.00
6.4: 0.10 0.00 0.00 0.00 0.01 0.01 0.00
6.6: 0.43 0.00 0.01 0.00 0.06 0.04 0.00
6.8: 0.69 0.00 0.01 0.00 0.09 0.06 0.00
7.0: 0.53 0.00 0.01 0.00 0.07 0.05 0.00
7.2: 0.41 0.01 0.03 0.00 0.02 0.03 0.00
7.4: 0.53 0.02 0.05 0.00 0.01 0.04 0.00
7.6: 0.69 0.03 0.07 0.00 0.01 0.04 0.00
7.8: 0.75 0.04 0.09 0.00 0.01 0.05 0.00
8.0: 0.75 0.05 0.08 0.00 0.01 0.04 0.00
8.2: 0.55 0.04 0.05 0.00 0.00 0.03 0.00
8.4: 0.53 0.04 0.05 0.00 0.00 0.03 0.00
8.6: 0.62 0.04 0.06 0.00 0.00 0.04 0.00
8.8: 0.69 0.03 0.08 0.00 0.00 0.05 0.00
9.0: 0.65 0.02 0.08 0.00 0.00 0.04 0.00
9.2: 0.74 0.02 0.08 0.00 0.00 0.04 0.00

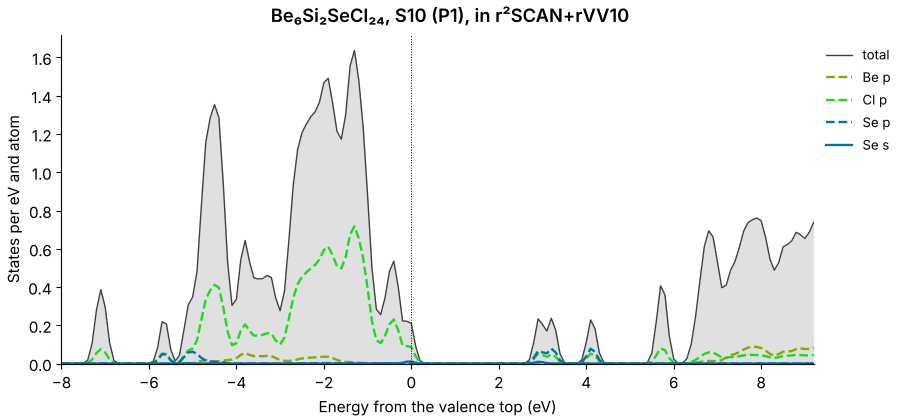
Density of states of S10, smeared by 0.1 eV. The gap on the k-mesh is 2.90 eV. The valence top has most weight on Cl p, and the conduction bottom on Se p. No bands along a path were calculated for this cell of 33 atoms.

S11, an ordered state, has 33 atoms in the cell that was calculated.
Its relaxation, from the learned potential's structure, with the volume in Å³/atom, the pressure in GPa, the largest force in eV/Å and the energy in meV/atom above the last step's:
26.627 +0.73 0.589 +1.29
27.163 +0.54 0.579 +1.36
26.774 +0.07 0.048 +0.05
26.800 +0.04 0.042 +0.02
26.795 +0.08 0.005 0.00
Relaxed:
P1; a 9.315, b 9.446, c 11.150, α 87.1, β 87.5, γ 64.5
Be 0.555 0.513 0.428
Be 0.296 0.771 0.426
Be 0.279 0.136 0.380
Be 0.925 0.508 0.374
Be 0.909 0.868 0.397
Be 0.649 0.128 0.401
Si 0.643 0.909 0.894
Si 0.309 0.586 0.984
Se 0.990 0.264 0.686
Cl 0.636 0.875 0.073
Cl 0.596 0.136 0.852
Cl 0.862 0.768 0.827
Cl 0.477 0.690 0.545
Cl 0.478 0.859 0.818
Cl 0.351 0.569 0.340
Cl 0.711 0.536 0.307
Cl 0.634 0.299 0.515
Cl 0.536 0.509 0.036
Cl 0.176 0.804 0.043
Cl 0.219 0.437 0.052
Cl 0.281 0.121 0.557
Cl 0.305 0.589 0.802
Cl 0.074 0.297 0.306
Cl 0.457 0.188 0.301
Cl 0.311 0.930 0.304
Cl 0.933 0.528 0.549
Cl 0.763 0.402 0.778
Cl 0.033 0.042 0.782
Cl 0.705 0.926 0.498
Cl 0.131 0.332 0.796
Cl 0.847 0.068 0.292
Cl 0.083 0.842 0.513
Cl 0.963 0.687 0.288
Be has 4 Cl at 1.96–2.07 Å; Si has 4 Cl at 2.01–2.03 Å; Se has 3 Cl at 2.14–2.19 Å.
By those neighbours, the Be polyhedra share corners and edges with one another and form sheets; no two Si share an anion; no two Se share an anion. All the bonds between cations and anions together form isolated groups and sheets.

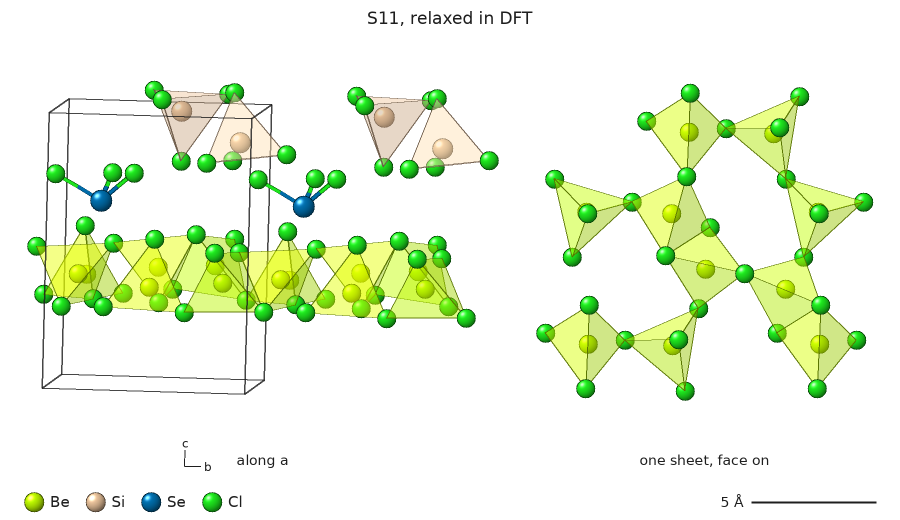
S11, relaxed in DFT, seen along a (left) and as one sheet, face on (right), with its conventional cell outlined. Polyhedra are drawn round Be and Si.

Volume 26.80 Å³/atom. Energy +9.7 meV/atom above DFT's lowest, where the learned potential had +5.0 above its own lowest of these.
On the final k-mesh, 3×3×2, the largest force is 0.007 eV/Å.
The gap is 3.15 eV, and direct to within 0.005 eV.
The valence top lies at k = (0.000, 0.000, 0.000) in the calculated cell's axes, and is 99% Cl p. Its inverse masses along x, y and z are 0.48, 0.41 and 0.06 per electron mass.
The conduction bottom lies at k = (0.000, 0.333, 0.500) in the calculated cell's axes, and is 50% Se p, 38% Cl p, 6% Se s and 3% Se d. Its inverse masses along x, y and z are 0.05, 0.01 and 0.02 per electron mass.
The relaxation and the bands in r²SCAN+rVV10 took 1551 s on 16 CPU cores (AMD EPYC).
In our DFT code, on that code's own k-mesh, r²SCAN without rVV10 gives a gap of 3.16 eV and the hybrid with 36.5% exact exchange 5.91 eV. That share is 1/ε∞, with ε∞ = 2.74 from r²SCAN's linear response for F2-1, since this one's own ε∞ wasn't calculated. Adding the shift gives 5.90 eV.
The density of states per eV and atom, smeared by 0.1 eV, against the energy in eV from the valence top. An orbital's share counts only what lies in the atoms' spheres. Energies with no states are left out. Columns: total, Be s, Be p, Si s, Si p, Cl p, Se p.
-6.8: 0.01 0.00 0.00 0.00 0.00 0.00 0.00
-6.6: 0.22 0.00 0.00 0.05 0.00 0.04 0.00
-6.4: 0.35 0.00 0.00 0.08 0.00 0.07 0.00
-6.2: 0.02 0.00 0.00 0.01 0.00 0.00 0.00
-5.6: 0.09 0.00 0.00 0.00 0.00 0.02 0.02
-5.4: 0.41 0.00 0.00 0.00 0.00 0.09 0.09
-5.2: 0.10 0.00 0.00 0.00 0.00 0.02 0.02
-5.0: 0.02 0.00 0.00 0.00 0.00 0.00 0.00
-4.8: 0.26 0.01 0.00 0.00 0.00 0.05 0.06
-4.6: 0.29 0.03 0.01 0.00 0.00 0.08 0.01
-4.4: 0.10 0.01 0.00 0.00 0.00 0.03 0.00
-4.2: 0.38 0.05 0.01 0.00 0.00 0.11 0.00
-4.0: 0.79 0.04 0.01 0.00 0.05 0.24 0.00
-3.8: 1.15 0.03 0.01 0.00 0.10 0.36 0.00
-3.6: 0.70 0.02 0.02 0.00 0.04 0.22 0.00
-3.4: 0.30 0.01 0.02 0.00 0.00 0.09 0.00
-3.2: 0.29 0.00 0.03 0.00 0.00 0.09 0.00
-3.0: 0.53 0.01 0.04 0.00 0.00 0.17 0.00
-2.8: 0.57 0.01 0.04 0.00 0.00 0.19 0.00
-2.6: 0.58 0.01 0.04 0.00 0.00 0.20 0.00
-2.4: 0.69 0.00 0.03 0.00 0.00 0.24 0.00
-2.2: 0.86 0.00 0.03 0.00 0.00 0.31 0.00
-2.0: 0.96 0.00 0.02 0.00 0.00 0.36 0.00
-1.8: 1.33 0.00 0.03 0.00 0.00 0.50 0.00
-1.6: 1.29 0.00 0.03 0.00 0.00 0.50 0.00
-1.4: 1.27 0.00 0.03 0.00 0.00 0.51 0.00
-1.2: 1.24 0.00 0.02 0.00 0.00 0.51 0.00
-1.0: 1.08 0.00 0.02 0.00 0.00 0.46 0.00
-0.8: 1.49 0.00 0.01 0.00 0.00 0.64 0.00
-0.6: 1.71 0.00 0.01 0.00 0.00 0.74 0.00
-0.4: 1.31 0.00 0.01 0.00 0.00 0.58 0.00
-0.2: 1.03 0.00 0.00 0.00 0.00 0.45 0.00
0.0: 0.35 0.00 0.00 0.00 0.00 0.16 0.00
0.2: 0.01 0.00 0.00 0.00 0.00 0.01 0.00
3.0: 0.07 0.00 0.00 0.00 0.00 0.02 0.02
3.2: 0.22 0.00 0.00 0.00 0.00 0.05 0.06
3.4: 0.14 0.00 0.00 0.00 0.00 0.03 0.05
3.6: 0.34 0.00 0.00 0.00 0.00 0.08 0.11
3.8: 0.12 0.00 0.00 0.00 0.00 0.03 0.04
6.0: 0.01 0.00 0.00 0.00 0.00 0.00 0.00
6.2: 0.19 0.00 0.00 0.04 0.00 0.04 0.00
6.4: 0.36 0.00 0.00 0.09 0.00 0.07 0.00
6.6: 0.05 0.00 0.00 0.01 0.00 0.01 0.00
7.0: 0.03 0.00 0.00 0.00 0.00 0.00 0.00
7.2: 0.36 0.00 0.01 0.00 0.04 0.03 0.00
7.4: 0.71 0.01 0.02 0.00 0.09 0.06 0.00
7.6: 0.84 0.01 0.03 0.00 0.09 0.06 0.00
7.8: 0.49 0.01 0.03 0.00 0.04 0.03 0.00
8.0: 0.49 0.01 0.05 0.00 0.01 0.02 0.00
8.2: 0.53 0.02 0.06 0.00 0.01 0.03 0.00
8.4: 0.54 0.02 0.05 0.00 0.01 0.03 0.00
8.6: 0.59 0.02 0.06 0.00 0.00 0.03 0.00
8.8: 0.70 0.03 0.07 0.00 0.00 0.04 0.00
9.0: 0.67 0.03 0.07 0.00 0.00 0.04 0.00
9.2: 0.87 0.04 0.08 0.00 0.00 0.05 0.00
9.4: 0.93 0.06 0.07 0.00 0.00 0.06 0.00
9.6: 0.81 0.04 0.06 0.00 0.00 0.05 0.00

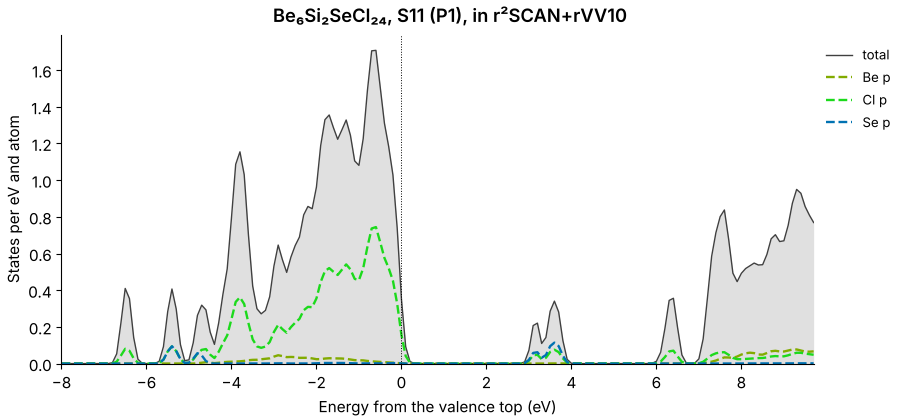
Density of states of S11, smeared by 0.1 eV. The gap on the k-mesh is 3.15 eV. The valence top has most weight on Cl p, and the conduction bottom on Se p. No bands along a path were calculated for this cell of 33 atoms.

S12, an ordered state, has 33 atoms in the cell that was calculated.
Its relaxation, from the learned potential's structure, with the volume in Å³/atom, the pressure in GPa, the largest force in eV/Å and the energy in meV/atom above the last step's:
25.028 +0.73 0.459 +1.49
25.532 +0.55 0.454 +1.79
24.947 +0.08 0.050 +0.06
24.952 +0.06 0.019 0.00
Relaxed:
P1; a 6.158, b 11.802, c 12.204, α 72.0, β 79.1, γ 80.7
Be 0.192 0.939 0.063
Be 0.705 0.435 0.558
Be 0.527 0.609 0.400
Be 0.041 0.102 0.891
Be 0.880 0.266 0.720
Be 0.353 0.776 0.235
Si 0.517 0.129 0.372
Si 0.883 0.770 0.723
Se 0.129 0.501 0.002
Cl 0.915 0.949 0.993
Cl 0.744 0.463 0.384
Cl 0.981 0.342 0.114
Cl 0.318 0.092 0.961
Cl 0.914 0.627 0.107
Cl 0.560 0.131 0.203
Cl 0.420 0.483 0.084
Cl 0.133 0.924 0.236
Cl 0.241 0.619 0.336
Cl 0.098 0.117 0.717
Cl 0.382 0.981 0.476
Cl 0.629 0.770 0.305
Cl 0.312 0.276 0.393
Cl 0.943 0.779 0.553
Cl 0.818 0.131 0.415
Cl 0.490 0.581 0.574
Cl 0.599 0.274 0.652
Cl 0.409 0.792 0.061
Cl 0.746 0.617 0.816
Cl 0.994 0.423 0.620
Cl 0.672 0.913 0.747
Cl 0.316 0.409 0.861
Cl 0.173 0.767 0.780
Cl 0.825 0.250 0.893
Be has 4 Cl at 2.02–2.04 Å; Si has 4 Cl at 2.02–2.03 Å; Se has 4 Cl at 2.16–2.34 Å.
By those neighbours, the Be polyhedra share edges with one another and form chains; no two Si share an anion; no two Se share an anion. All the bonds between cations and anions together form isolated groups and chains.

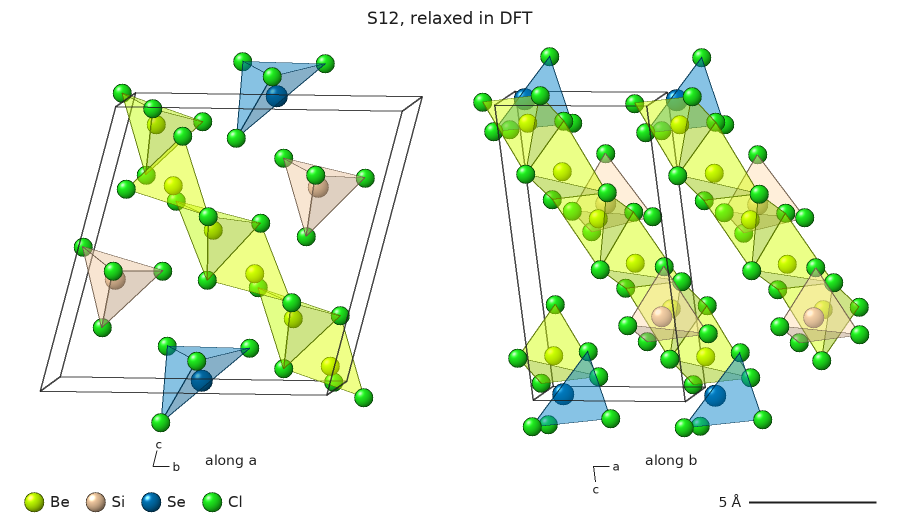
S12, relaxed in DFT, seen along a (left) and along b (right), with its conventional cell outlined. Polyhedra are drawn round Be, Si and Se.

Volume 24.95 Å³/atom. Energy +6.0 meV/atom above DFT's lowest, where the learned potential had +5.0 above its own lowest of these.
On the final k-mesh, 4×2×2, the largest force is 0.021 eV/Å.
The gap is 2.73 eV, and the smallest direct one 2.74 eV.
The valence top lies at k = (0.000, 0.500, 0.500) in the calculated cell's axes, and is 83% Cl p, 11% Se s and 4% Se p. Its inverse masses along x, y and z are 0.06, 0.01 and 0.13 per electron mass.
The conduction bottom lies at k = (0.500, 0.500, 0.500) in the calculated cell's axes, and is 50% Se p, 39% Cl p and 7% Se s. Its inverse masses along x, y and z are 0.19, 0.02 and 0.04 per electron mass.
The relaxation and the bands in r²SCAN+rVV10 took 1012 s on 16 CPU cores (AMD EPYC).
In our DFT code, on that code's own k-mesh, r²SCAN without rVV10 gives a gap of 2.76 eV and the hybrid with 36.5% exact exchange 5.23 eV. That share is 1/ε∞, with ε∞ = 2.74 from r²SCAN's linear response for F2-1, since this one's own ε∞ wasn't calculated. Adding the shift gives 5.20 eV.
The density of states per eV and atom, smeared by 0.1 eV, against the energy in eV from the valence top. An orbital's share counts only what lies in the atoms' spheres. Energies with no states are left out. Columns: total, Be s, Be p, Si s, Si p, Cl p, Se p.
-7.4: 0.01 0.00 0.00 0.00 0.00 0.00 0.00
-7.2: 0.24 0.00 0.00 0.05 0.00 0.05 0.00
-7.0: 0.31 0.00 0.00 0.07 0.00 0.06 0.00
-6.8: 0.05 0.00 0.00 0.01 0.00 0.01 0.00
-5.8: 0.10 0.00 0.00 0.00 0.00 0.02 0.02
-5.6: 0.19 0.00 0.00 0.00 0.00 0.05 0.04
-5.4: 0.01 0.00 0.00 0.00 0.00 0.00 0.00
-5.2: 0.20 0.00 0.00 0.00 0.00 0.04 0.05
-5.0: 0.38 0.00 0.00 0.00 0.00 0.08 0.09
-4.8: 0.11 0.00 0.00 0.00 0.01 0.03 0.01
-4.6: 1.05 0.06 0.02 0.00 0.05 0.32 0.00
-4.4: 1.63 0.11 0.02 0.00 0.09 0.50 0.00
-4.2: 0.85 0.05 0.01 0.00 0.05 0.26 0.00
-4.0: 0.22 0.01 0.02 0.00 0.00 0.07 0.00
-3.8: 0.33 0.01 0.03 0.00 0.00 0.10 0.00
-3.6: 0.65 0.01 0.06 0.00 0.00 0.21 0.00
-3.4: 0.42 0.00 0.04 0.00 0.00 0.14 0.00
-3.2: 0.43 0.00 0.04 0.00 0.00 0.14 0.00
-3.0: 0.45 0.00 0.04 0.00 0.00 0.16 0.00
-2.8: 0.50 0.00 0.02 0.00 0.00 0.18 0.00
-2.6: 1.03 0.00 0.02 0.00 0.00 0.38 0.00
-2.4: 1.24 0.00 0.02 0.00 0.00 0.47 0.00
-2.2: 1.33 0.00 0.03 0.00 0.00 0.51 0.00
-2.0: 1.30 0.00 0.04 0.00 0.00 0.52 0.00
-1.8: 1.39 0.00 0.04 0.00 0.00 0.57 0.00
-1.6: 1.14 0.00 0.02 0.00 0.00 0.48 0.00
-1.4: 1.35 0.00 0.01 0.00 0.00 0.58 0.00
-1.2: 1.59 0.00 0.01 0.00 0.00 0.69 0.00
-1.0: 1.24 0.00 0.00 0.00 0.00 0.55 0.00
-0.8: 0.71 0.00 0.00 0.00 0.00 0.31 0.00
-0.6: 0.68 0.00 0.00 0.00 0.00 0.29 0.00
-0.4: 0.34 0.00 0.00 0.00 0.00 0.15 0.00
-0.2: 0.05 0.00 0.00 0.00 0.00 0.02 0.00
0.0: 0.24 0.00 0.00 0.00 0.00 0.10 0.00
0.2: 0.03 0.00 0.00 0.00 0.00 0.01 0.00
2.6: 0.06 0.00 0.00 0.00 0.00 0.01 0.02
2.8: 0.32 0.00 0.00 0.00 0.00 0.07 0.09
3.0: 0.22 0.00 0.00 0.00 0.00 0.04 0.07
3.2: 0.01 0.00 0.00 0.00 0.00 0.00 0.00
4.0: 0.10 0.00 0.00 0.00 0.00 0.02 0.03
4.2: 0.20 0.00 0.00 0.00 0.00 0.05 0.07
4.4: 0.01 0.00 0.00 0.00 0.00 0.00 0.00
5.4: 0.02 0.00 0.00 0.01 0.00 0.00 0.00
5.6: 0.26 0.00 0.00 0.06 0.00 0.05 0.00
5.8: 0.29 0.00 0.00 0.07 0.00 0.06 0.00
6.0: 0.04 0.00 0.00 0.01 0.00 0.01 0.00
6.2: 0.01 0.00 0.00 0.00 0.00 0.00 0.00
6.4: 0.11 0.00 0.00 0.00 0.01 0.01 0.00
6.6: 0.37 0.00 0.00 0.00 0.05 0.03 0.00
6.8: 0.61 0.00 0.01 0.00 0.09 0.05 0.00
7.0: 0.60 0.00 0.01 0.00 0.09 0.05 0.00
7.2: 0.19 0.00 0.01 0.00 0.02 0.02 0.00
7.4: 0.32 0.00 0.03 0.00 0.01 0.02 0.00
7.6: 0.52 0.01 0.05 0.00 0.01 0.03 0.00
7.8: 0.66 0.02 0.07 0.00 0.01 0.04 0.00
8.0: 0.74 0.03 0.08 0.00 0.01 0.04 0.00
8.2: 0.74 0.04 0.07 0.00 0.00 0.04 0.00
8.4: 0.68 0.04 0.06 0.00 0.00 0.04 0.00
8.6: 0.66 0.05 0.05 0.00 0.00 0.04 0.00
8.8: 0.62 0.05 0.06 0.00 0.00 0.04 0.00
9.0: 0.65 0.04 0.06 0.00 0.00 0.04 0.00
9.2: 0.66 0.03 0.07 0.00 0.00 0.04 0.00

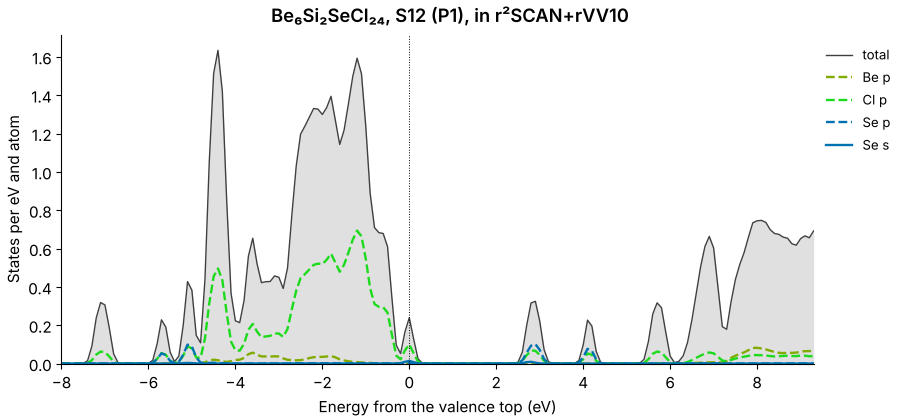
Density of states of S12, smeared by 0.1 eV. The gap on the k-mesh is 2.73 eV. The valence top has most weight on Cl p, and the conduction bottom on Se p. No bands along a path were calculated for this cell of 33 atoms.

S13, an ordered state, has 33 atoms in the cell that was calculated.
Its relaxation, from the learned potential's structure, with the volume in Å³/atom, the pressure in GPa, the largest force in eV/Å and the energy in meV/atom above the last step's:
25.868 +0.74 0.546 +1.37
26.389 +0.55 0.540 +1.59
25.796 +0.11 0.061 +0.03
25.848 +0.07 0.027 0.00
Relaxed:
P1; a 6.277, b 9.569, c 15.029, α 101.7, β 99.3, γ 99.8
Be 0.714 0.361 0.098
Be 0.729 0.480 0.268
Be 0.862 0.500 0.443
Be 0.109 0.521 0.604
Be 0.348 0.526 0.766
Be 0.590 0.558 0.934
Si 0.147 0.998 0.301
Si 0.643 0.025 0.616
Se 0.927 0.980 0.994
Cl 0.673 0.735 0.035
Cl 0.704 0.383 0.966
Cl 0.971 0.501 0.194
Cl 0.466 0.425 0.162
Cl 0.281 0.835 0.338
Cl 0.129 0.175 0.973
Cl 0.816 0.937 0.268
Cl 0.704 0.151 0.098
Cl 0.741 0.646 0.378
Cl 0.761 0.319 0.338
Cl 0.198 0.559 0.487
Cl 0.773 0.476 0.563
Cl 0.756 0.849 0.643
Cl 0.241 0.179 0.406
Cl 0.755 0.075 0.506
Cl 0.264 0.042 0.189
Cl 0.225 0.688 0.718
Cl 0.235 0.361 0.651
Cl 0.679 0.574 0.809
Cl 0.250 0.493 0.883
Cl 0.132 0.834 0.939
Cl 0.751 0.197 0.728
Cl 0.670 0.947 0.874
Cl 0.309 0.977 0.590
Be has 4 Cl at 1.96–2.08 Å; Si has 4 Cl at 2.01–2.04 Å; Se has 3 Cl at 2.14–2.18 Å.
By those neighbours, the Be polyhedra share corners and edges with one another and form chains; no two Si share an anion; no two Se share an anion. All the bonds between cations and anions together form isolated groups and chains.

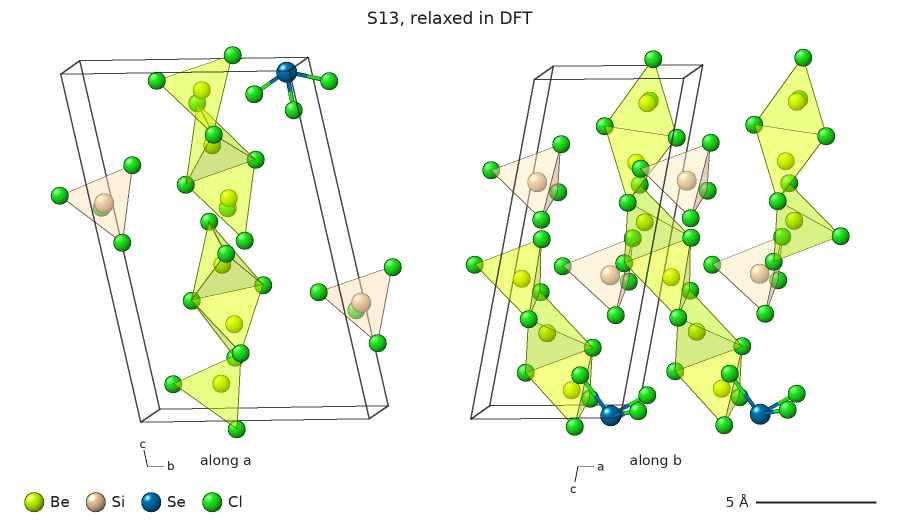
S13, relaxed in DFT, seen along a (left) and along b (right), with its conventional cell outlined. Polyhedra are drawn round Be and Si.

Volume 25.85 Å³/atom. Energy +8.3 meV/atom above DFT's lowest, where the learned potential had +5.0 above its own lowest of these.
On the final k-mesh, 4×3×2, the largest force is 0.028 eV/Å.
The gap is 3.24 eV, and the smallest direct one 3.27 eV.
The valence top lies at k = (0.000, 0.333, 0.000) in the calculated cell's axes, and is 97% Cl p. Its inverse masses along x, y and z are -0.11, 0.01 and 0.02 per electron mass.
The conduction bottom lies at k = (0.500, 0.333, 0.000) in the calculated cell's axes, and is 51% Se p, 38% Cl p, 6% Se s and 3% Cl s. Its inverse masses along x, y and z are 0.10, 0.00 and 0.01 per electron mass.
The relaxation and the bands in r²SCAN+rVV10 took 631 s on 16 CPU cores (AMD EPYC).
In our DFT code, on that code's own k-mesh, r²SCAN without rVV10 gives a gap of 3.25 eV and the hybrid with 36.5% exact exchange 5.92 eV. That share is 1/ε∞, with ε∞ = 2.74 from r²SCAN's linear response for F2-1, since this one's own ε∞ wasn't calculated. Adding the shift gives 5.91 eV.
The density of states per eV and atom, smeared by 0.1 eV, against the energy in eV from the valence top. An orbital's share counts only what lies in the atoms' spheres. Energies with no states are left out. Columns: total, Be s, Be p, Si s, Si p, Cl p, Se p.
-6.6: 0.22 0.00 0.00 0.05 0.00 0.04 0.00
-6.4: 0.37 0.00 0.00 0.08 0.00 0.07 0.00
-6.2: 0.02 0.00 0.00 0.00 0.00 0.00 0.00
-5.6: 0.04 0.00 0.00 0.00 0.00 0.01 0.01
-5.4: 0.28 0.00 0.00 0.00 0.00 0.07 0.06
-5.2: 0.27 0.00 0.00 0.00 0.00 0.06 0.06
-5.0: 0.04 0.00 0.00 0.00 0.00 0.01 0.01
-4.8: 0.22 0.00 0.00 0.00 0.00 0.04 0.05
-4.6: 0.07 0.00 0.00 0.00 0.00 0.01 0.02
-4.4: 0.01 0.00 0.00 0.00 0.00 0.00 0.00
-4.2: 0.41 0.04 0.01 0.00 0.01 0.12 0.00
-4.0: 1.13 0.09 0.02 0.00 0.04 0.34 0.00
-3.8: 1.36 0.05 0.01 0.00 0.10 0.42 0.00
-3.6: 0.63 0.02 0.02 0.00 0.04 0.20 0.00
-3.4: 0.25 0.01 0.02 0.00 0.00 0.08 0.00
-3.2: 0.42 0.01 0.03 0.00 0.00 0.13 0.00
-3.0: 0.52 0.01 0.04 0.00 0.00 0.17 0.00
-2.8: 0.49 0.01 0.04 0.00 0.00 0.16 0.00
-2.6: 0.48 0.00 0.03 0.00 0.00 0.16 0.00
-2.4: 0.62 0.00 0.03 0.00 0.00 0.22 0.00
-2.2: 0.83 0.00 0.03 0.00 0.00 0.30 0.00
-2.0: 1.03 0.00 0.03 0.00 0.00 0.38 0.00
-1.8: 1.19 0.00 0.03 0.00 0.00 0.45 0.00
-1.6: 1.38 0.00 0.04 0.00 0.00 0.54 0.00
-1.4: 1.36 0.00 0.04 0.00 0.00 0.55 0.00
-1.2: 1.29 0.00 0.03 0.00 0.00 0.53 0.00
-1.0: 1.15 0.00 0.02 0.00 0.00 0.48 0.00
-0.8: 1.39 0.00 0.01 0.00 0.00 0.60 0.00
-0.6: 1.73 0.00 0.01 0.00 0.00 0.76 0.00
-0.4: 1.26 0.00 0.01 0.00 0.00 0.56 0.00
-0.2: 0.83 0.00 0.00 0.00 0.00 0.36 0.00
0.0: 0.47 0.00 0.00 0.00 0.00 0.21 0.00
0.2: 0.02 0.00 0.00 0.00 0.00 0.01 0.00
3.0: 0.01 0.00 0.00 0.00 0.00 0.00 0.00
3.2: 0.20 0.00 0.00 0.00 0.00 0.04 0.06
3.4: 0.12 0.00 0.00 0.00 0.00 0.03 0.04
3.6: 0.27 0.00 0.00 0.00 0.00 0.06 0.09
3.8: 0.28 0.00 0.00 0.00 0.00 0.06 0.09
4.0: 0.03 0.00 0.00 0.00 0.00 0.01 0.01
6.2: 0.14 0.00 0.00 0.03 0.00 0.03 0.00
6.4: 0.43 0.00 0.00 0.10 0.00 0.09 0.00
6.6: 0.03 0.00 0.00 0.01 0.00 0.01 0.00
7.0: 0.10 0.00 0.00 0.00 0.01 0.01 0.00
7.2: 0.37 0.00 0.01 0.00 0.04 0.03 0.00
7.4: 0.54 0.00 0.01 0.00 0.07 0.04 0.00
7.6: 0.76 0.01 0.01 0.00 0.10 0.06 0.00
7.8: 0.38 0.00 0.02 0.00 0.03 0.03 0.00
8.0: 0.52 0.01 0.05 0.00 0.01 0.03 0.00
8.2: 0.70 0.02 0.07 0.00 0.01 0.04 0.00
8.4: 0.71 0.03 0.08 0.00 0.01 0.04 0.00
8.6: 0.64 0.03 0.06 0.00 0.00 0.04 0.00
8.8: 0.66 0.04 0.06 0.00 0.00 0.04 0.00
9.0: 0.73 0.05 0.07 0.00 0.00 0.04 0.00
9.2: 0.70 0.04 0.06 0.00 0.00 0.05 0.00
9.4: 0.68 0.04 0.06 0.00 0.00 0.04 0.00
9.6: 0.69 0.03 0.07 0.00 0.00 0.04 0.00
9.8: 0.73 0.03 0.07 0.00 0.00 0.05 0.00

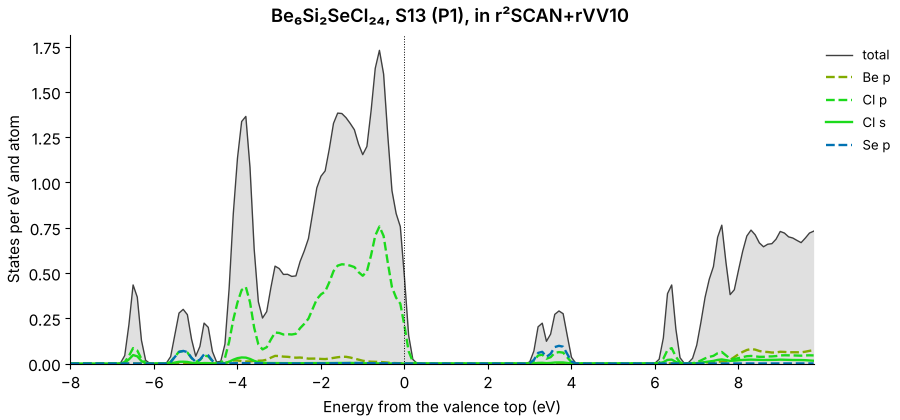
Density of states of S13, smeared by 0.1 eV. The gap on the k-mesh is 3.24 eV. The valence top has most weight on Cl p, and the conduction bottom on Se p. No bands along a path were calculated for this cell of 33 atoms.

S144, an ordered state, has 33 atoms in the cell that was calculated.
Relaxed:
P1; a 9.212, b 9.688, c 10.663, α 75.5, β 75.6, γ 81.9
Be 0.058 0.564 0.440
Be 0.211 0.551 0.626
Be 0.375 0.527 0.804
Be 0.548 0.499 0.973
Be 0.723 0.467 0.141
Be 0.888 0.340 0.305
Si 0.545 0.044 0.633
Si 0.934 0.992 0.898
Se 0.136 0.972 0.238
Cl 0.327 0.840 0.148
Cl 0.872 0.131 0.330
Cl 0.692 0.871 0.612
Cl 0.013 0.130 0.977
Cl 0.988 0.576 0.639
Cl 0.287 0.549 0.431
Cl 0.002 0.051 0.699
Cl 0.280 0.376 0.756
Cl 0.443 0.108 0.478
Cl 0.388 0.988 0.804
Cl 0.974 0.725 0.318
Cl 0.253 0.168 0.168
Cl 0.320 0.529 0.001
Cl 0.602 0.502 0.776
Cl 0.298 0.704 0.682
Cl 0.623 0.319 0.090
Cl 0.019 0.792 0.966
Cl 0.708 0.005 0.956
Cl 0.171 0.920 0.436
Cl 0.650 0.207 0.644
Cl 0.678 0.449 0.338
Cl 0.950 0.435 0.105
Cl 0.643 0.647 0.025
Cl 0.020 0.366 0.422
Be has 4 Cl at 1.97–2.09 Å; Si has 4 Cl at 2.01–2.03 Å; Se has 3 Cl at 2.13–2.19 Å.
By those neighbours, the Be polyhedra share corners and edges with one another and form chains; no two Si share an anion; no two Se share an anion. All the bonds between cations and anions together form isolated groups and chains.
Volume 26.95 Å³/atom. Energy +14.2 meV/atom above DFT's lowest, where the learned potential had +9.8 above its own lowest of these.
On the final k-mesh, 3×3×3, the largest force is 0.023 eV/Å.
The gap is 3.28 eV, and the smallest direct one 3.29 eV.
The valence top lies at k = (0.333, 0.333, 0.333) in the calculated cell's axes, and is 96% Cl p. Its inverse masses along x, y and z are 0.09, 0.17 and 0.04 per electron mass.
The conduction bottom lies at k = (0.000, 0.000, 0.333) in the calculated cell's axes, and is 48% Se p, 39% Cl p, 7% Se s and 3% Cl s. Its inverse masses along x, y and z are 0.02, 0.11 and 0.13 per electron mass.
The relaxation and the bands in r²SCAN+rVV10 took 1787 s on 16 CPU cores (AMD EPYC).
In our DFT code, on that code's own k-mesh, r²SCAN without rVV10 gives a gap of 3.27 eV and the hybrid with 36.5% exact exchange 6.00 eV. That share is 1/ε∞, with ε∞ = 2.74 from r²SCAN's linear response for F2-1, since this one's own ε∞ wasn't calculated. Adding the shift gives 6.02 eV.

S15, an ordered state, has 33 atoms in the cell that was calculated.
Its relaxation, from the learned potential's structure, with the volume in Å³/atom, the pressure in GPa, the largest force in eV/Å and the energy in meV/atom above the last step's:
26.109 +0.73 0.557 +1.41
26.635 +0.54 0.552 +1.61
26.064 +0.10 0.054 +0.06
26.085 +0.06 0.043 +0.04
26.097 +0.08 0.004 0.00
Relaxed:
P1; a 6.306, b 9.689, c 14.935, α 101.2, β 101.9, γ 97.8
Be 0.710 0.357 0.090
Be 0.701 0.473 0.258
Be 0.812 0.495 0.435
Be 0.055 0.516 0.602
Be 0.312 0.523 0.765
Be 0.585 0.559 0.931
Si 0.134 0.998 0.304
Si 0.777 0.034 0.634
Se 0.908 0.974 0.989
Cl 0.663 0.737 0.030
Cl 0.729 0.393 0.963
Cl 0.961 0.484 0.198
Cl 0.453 0.429 0.141
Cl 0.262 0.837 0.350
Cl 0.109 0.163 0.971
Cl 0.803 0.946 0.266
Cl 0.681 0.149 0.087
Cl 0.698 0.639 0.364
Cl 0.715 0.316 0.332
Cl 0.147 0.550 0.485
Cl 0.721 0.476 0.555
Cl 0.569 0.848 0.617
Cl 0.233 0.179 0.407
Cl 0.786 0.067 0.506
Cl 0.250 0.031 0.191
Cl 0.166 0.678 0.718
Cl 0.191 0.359 0.651
Cl 0.645 0.574 0.802
Cl 0.245 0.488 0.886
Cl 0.117 0.827 0.941
Cl 0.081 0.021 0.705
Cl 0.655 0.943 0.862
Cl 0.669 0.197 0.708
Be has 4 Cl at 1.97–2.08 Å; Si has 4 Cl at 2.01–2.04 Å; Se has 3 Cl at 2.15–2.18 Å.
By those neighbours, the Be polyhedra share corners and edges with one another and form chains; no two Si share an anion; no two Se share an anion. All the bonds between cations and anions together form isolated groups and chains.

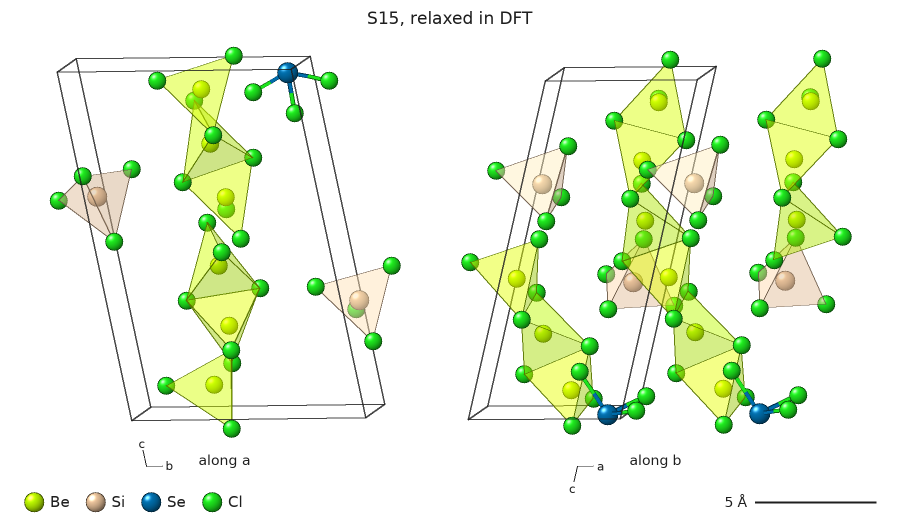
S15, relaxed in DFT, seen along a (left) and along b (right), with its conventional cell outlined. Polyhedra are drawn round Be and Si.

Volume 26.10 Å³/atom. Energy +8.8 meV/atom above DFT's lowest, where the learned potential had +5.2 above its own lowest of these.
On the final k-mesh, 4×3×2, the largest force is 0.010 eV/Å.
The gap is 3.19 eV, and the smallest direct one 3.23 eV.
The valence top lies at k = (0.000, 0.333, 0.500) in the calculated cell's axes, and is 96% Cl p. Its inverse masses along x, y and z are 0.21, 0.11 and 0.01 per electron mass.
The conduction bottom lies at k = (0.500, 0.000, 0.500) in the calculated cell's axes, and is 50% Se p, 38% Cl p, 6% Se s and 3% Cl s. Its inverse masses along x, y and z are 0.14, 0.01 and 0.02 per electron mass.
The relaxation and the bands in r²SCAN+rVV10 took 1576 s on 16 CPU cores (AMD EPYC).
In our DFT code, on that code's own k-mesh, r²SCAN without rVV10 gives a gap of 3.20 eV and the hybrid with 36.5% exact exchange 5.87 eV. That share is 1/ε∞, with ε∞ = 2.74 from r²SCAN's linear response for F2-1, since this one's own ε∞ wasn't calculated. Adding the shift gives 5.86 eV.
The density of states per eV and atom, smeared by 0.1 eV, against the energy in eV from the valence top. An orbital's share counts only what lies in the atoms' spheres. Energies with no states are left out. Columns: total, Be s, Be p, Si s, Si p, Cl s, Cl p, Se p.
-6.8: 0.01 0.00 0.00 0.00 0.00 0.00 0.00 0.00
-6.6: 0.28 0.00 0.00 0.06 0.00 0.03 0.06 0.00
-6.4: 0.30 0.00 0.00 0.07 0.00 0.03 0.06 0.00
-6.2: 0.01 0.00 0.00 0.00 0.00 0.00 0.00 0.00
-5.6: 0.06 0.00 0.00 0.00 0.00 0.00 0.02 0.01
-5.4: 0.30 0.00 0.00 0.00 0.00 0.01 0.07 0.07
-5.2: 0.23 0.00 0.00 0.00 0.00 0.01 0.05 0.05
-5.0: 0.03 0.00 0.00 0.00 0.00 0.00 0.01 0.01
-4.8: 0.23 0.00 0.00 0.00 0.00 0.00 0.05 0.05
-4.6: 0.05 0.00 0.00 0.00 0.00 0.00 0.01 0.01
-4.4: 0.03 0.00 0.00 0.00 0.00 0.00 0.01 0.00
-4.2: 0.56 0.05 0.01 0.00 0.01 0.01 0.16 0.00
-4.0: 1.12 0.08 0.02 0.00 0.05 0.03 0.33 0.00
-3.8: 1.37 0.04 0.01 0.00 0.11 0.03 0.43 0.00
-3.6: 0.54 0.02 0.02 0.00 0.03 0.01 0.17 0.00
-3.4: 0.24 0.01 0.02 0.00 0.00 0.00 0.07 0.00
-3.2: 0.48 0.01 0.04 0.00 0.00 0.00 0.15 0.00
-3.0: 0.48 0.01 0.04 0.00 0.00 0.00 0.15 0.00
-2.8: 0.47 0.01 0.04 0.00 0.00 0.00 0.15 0.00
-2.6: 0.47 0.00 0.03 0.00 0.00 0.00 0.16 0.00
-2.4: 0.66 0.00 0.03 0.00 0.00 0.00 0.23 0.00
-2.2: 0.81 0.00 0.03 0.00 0.00 0.00 0.30 0.00
-2.0: 1.05 0.00 0.03 0.00 0.00 0.00 0.39 0.00
-1.8: 1.36 0.00 0.03 0.00 0.00 0.00 0.52 0.00
-1.6: 1.46 0.00 0.04 0.00 0.00 0.00 0.57 0.00
-1.4: 1.35 0.00 0.03 0.00 0.00 0.00 0.55 0.00
-1.2: 1.20 0.00 0.03 0.00 0.00 0.00 0.50 0.00
-1.0: 1.07 0.00 0.01 0.00 0.00 0.00 0.45 0.00
-0.8: 1.48 0.00 0.01 0.00 0.00 0.00 0.64 0.00
-0.6: 1.79 0.00 0.01 0.00 0.00 0.00 0.78 0.00
-0.4: 1.12 0.00 0.00 0.00 0.00 0.00 0.50 0.00
-0.2: 0.82 0.00 0.00 0.00 0.00 0.00 0.36 0.00
0.0: 0.38 0.00 0.00 0.00 0.00 0.00 0.17 0.00
0.2: 0.01 0.00 0.00 0.00 0.00 0.00 0.01 0.00
3.0: 0.03 0.00 0.00 0.00 0.00 0.00 0.01 0.01
3.2: 0.24 0.00 0.00 0.00 0.00 0.00 0.05 0.07
3.4: 0.08 0.00 0.00 0.00 0.00 0.00 0.02 0.02
3.6: 0.33 0.00 0.00 0.00 0.00 0.01 0.07 0.11
3.8: 0.23 0.00 0.00 0.00 0.00 0.01 0.05 0.08
4.0: 0.01 0.00 0.00 0.00 0.00 0.00 0.00 0.00
6.2: 0.21 0.00 0.00 0.05 0.00 0.01 0.04 0.00
6.4: 0.37 0.00 0.00 0.09 0.00 0.02 0.07 0.00
6.6: 0.01 0.00 0.00 0.00 0.00 0.00 0.00 0.00
7.0: 0.04 0.00 0.00 0.00 0.00 0.00 0.00 0.00
7.2: 0.41 0.00 0.01 0.00 0.05 0.01 0.03 0.00
7.4: 0.77 0.00 0.01 0.00 0.10 0.02 0.06 0.00
7.6: 0.61 0.00 0.01 0.00 0.08 0.02 0.05 0.00
7.8: 0.35 0.01 0.02 0.00 0.02 0.01 0.02 0.00
8.0: 0.56 0.01 0.06 0.00 0.01 0.02 0.03 0.00
8.2: 0.72 0.02 0.07 0.00 0.01 0.02 0.04 0.00
8.4: 0.67 0.03 0.07 0.00 0.01 0.02 0.04 0.00
8.6: 0.65 0.03 0.06 0.00 0.00 0.02 0.04 0.00
8.8: 0.68 0.04 0.06 0.00 0.00 0.02 0.04 0.00
9.0: 0.71 0.04 0.06 0.00 0.00 0.02 0.04 0.00
9.2: 0.74 0.04 0.07 0.00 0.00 0.02 0.05 0.00
9.4: 0.70 0.04 0.06 0.00 0.00 0.02 0.05 0.00
9.6: 0.75 0.03 0.07 0.00 0.00 0.02 0.05 0.00

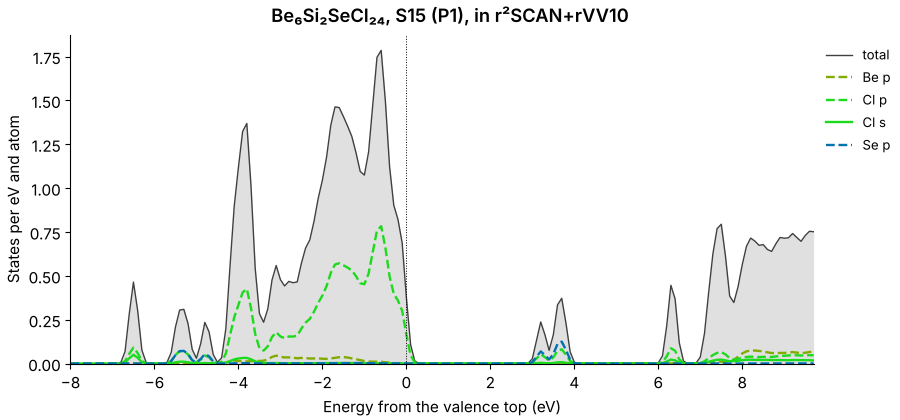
Density of states of S15, smeared by 0.1 eV. The gap on the k-mesh is 3.19 eV. The valence top has most weight on Cl p, and the conduction bottom on Se p. No bands along a path were calculated for this cell of 33 atoms.

S189, an ordered state, has 33 atoms in the cell that was calculated.
Relaxed:
P1; a 6.138, b 9.727, c 14.921, α 103.3, β 94.3, γ 96.5
Be 0.696 0.477 0.165
Be 0.865 0.462 0.326
Be 0.317 0.472 0.835
Be 0.509 0.480 0.000
Be 0.005 0.446 0.494
Be 0.145 0.451 0.665
Si 0.030 0.974 0.913
Si 0.420 0.977 0.565
Se 0.051 0.931 0.194
Cl 0.342 0.614 0.756
Cl 0.614 0.415 0.873
Cl 0.319 0.783 0.211
Cl 0.761 0.050 0.151
Cl 0.271 0.126 0.252
Cl 0.482 0.327 0.072
Cl 0.987 0.417 0.202
Cl 0.580 0.532 0.290
Cl 0.150 0.955 0.789
Cl 0.089 0.975 0.564
Cl 0.273 0.951 0.006
Cl 0.933 0.168 0.951
Cl 0.507 0.994 0.440
Cl 0.106 0.313 0.748
Cl 0.220 0.545 0.963
Cl 0.729 0.630 0.091
Cl 0.909 0.900 0.317
Cl 0.816 0.299 0.391
Cl 0.509 0.795 0.592
Cl 0.578 0.143 0.665
Cl 0.775 0.819 0.903
Cl 0.068 0.604 0.427
Cl 0.277 0.376 0.545
Cl 0.863 0.508 0.614
Be has 4 Cl at 2.02–2.04 Å; Si has 4 Cl at 2.02–2.03 Å; Se has 4 Cl at 2.15–2.36 Å.
By those neighbours, the Be polyhedra share edges with one another and form chains; no two Si share an anion; no two Se share an anion. All the bonds between cations and anions together form isolated groups and chains.
Volume 25.96 Å³/atom. Energy +14.4 meV/atom above DFT's lowest, where the learned potential had +11.2 above its own lowest of these.
On the final k-mesh, 4×3×2, the largest force is 0.032 eV/Å.
The gap is 2.87 eV, and the smallest direct one 2.87 eV.
The valence top lies at k = (0.000, 0.333, 0.500) in the calculated cell's axes, and is 82% Cl p, 12% Se s and 4% Se p. Its inverse masses along x, y and z are 0.03, 0.04 and 0.02 per electron mass.
The conduction bottom lies at k = (0.500, 0.333, 0.000) in the calculated cell's axes, and is 49% Se p, 38% Cl p, 8% Se s and 3% Cl s. Its inverse masses along x, y and z are 0.18, 0.06 and 0.01 per electron mass.
The relaxation and the bands in r²SCAN+rVV10 took 1405 s on 16 CPU cores (Intel(R) Xeon(R) Processor @ 2.80GHz).
In our DFT code, on that code's own k-mesh, r²SCAN without rVV10 gives a gap of 2.89 eV and the hybrid with 36.5% exact exchange 5.37 eV. That share is 1/ε∞, with ε∞ = 2.74 from r²SCAN's linear response for F2-1, since this one's own ε∞ wasn't calculated. Adding the shift gives 5.34 eV.

S47, an ordered state, has 33 atoms in the cell that was calculated.
Its relaxation, from the learned potential's structure, with the volume in Å³/atom, the pressure in GPa, the largest force in eV/Å and the energy in meV/atom above the last step's:
24.772 +0.77 0.463 +1.30
25.271 +0.57 0.454 +1.51
24.743 +0.10 0.039 0.00
Relaxed:
P1; a 5.927, b 11.802, c 12.041, α 83.4, β 84.0, γ 78.3
Be 0.685 0.611 0.567
Be 0.509 0.765 0.409
Be 0.142 0.274 0.544
Be 0.233 0.465 0.607
Be 0.962 0.910 0.379
Be 0.038 0.093 0.467
Si 0.898 0.671 0.935
Si 0.327 0.367 0.142
Se 0.905 0.032 0.925
Cl 0.658 0.894 0.323
Cl 0.202 0.766 0.348
Cl 0.239 0.663 0.894
Cl 0.726 0.806 0.837
Cl 0.484 0.772 0.578
Cl 0.706 0.603 0.399
Cl 0.700 0.134 0.777
Cl 0.137 0.913 0.061
Cl 0.540 0.484 0.658
Cl 0.998 0.615 0.622
Cl 0.405 0.520 0.170
Cl 0.989 0.371 0.188
Cl 0.131 0.326 0.699
Cl 0.258 0.411 0.452
Cl 0.812 0.521 0.905
Cl 0.810 0.696 0.098
Cl 0.337 0.114 0.523
Cl 0.838 0.250 0.494
Cl 0.998 0.186 0.971
Cl 0.594 0.019 0.030
Cl 0.927 0.949 0.541
Cl 0.060 0.059 0.304
Cl 0.394 0.344 0.977
Cl 0.518 0.233 0.232
Be has 4 Cl at 2.03–2.05 Å; Si has 4 Cl at 2.01–2.04 Å; Se has 4 Cl at 2.14–2.38 Å.
By those neighbours, the Be polyhedra share corners and edges with one another and form sheets; no two Si share an anion; no two Se share an anion. All the bonds between cations and anions together form isolated groups and sheets.

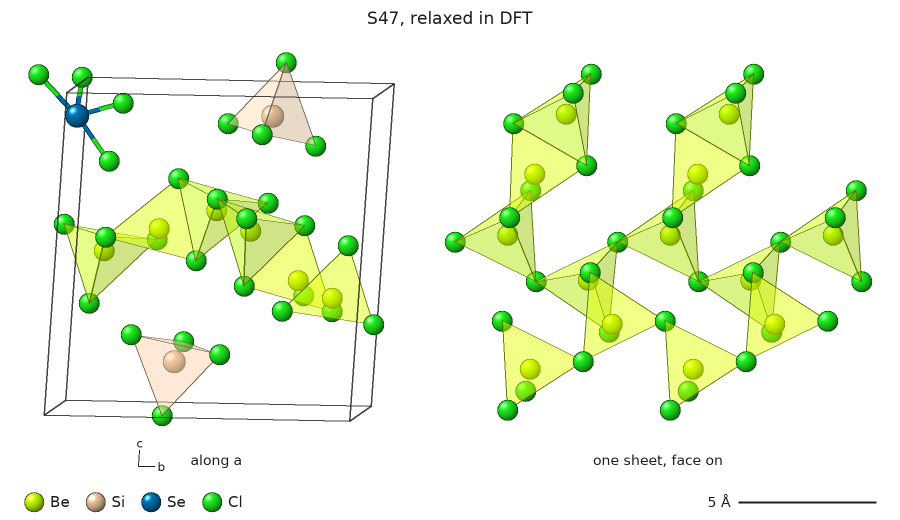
S47, relaxed in DFT, seen along a (left) and as one sheet, face on (right), with its conventional cell outlined. Polyhedra are drawn round Be and Si.

Volume 24.74 Å³/atom. Energy +8.2 meV/atom above DFT's lowest, where the learned potential had +6.6 above its own lowest of these.
On the final k-mesh, 4×2×2, the largest force is 0.025 eV/Å.
The gap is 2.94 eV, and direct.
The valence top lies at k = (0.500, 0.500, 0.000) in the calculated cell's axes, and is 84% Cl p, 9% Se s and 5% Se p. Its inverse masses along x, y and z are 0.15, 0.03 and 0.12 per electron mass.
The conduction bottom lies at k = (0.500, 0.500, 0.000) in the calculated cell's axes, and is 45% Se p, 42% Cl p and 9% Se s. Its inverse masses along x, y and z are 0.03, 0.10 and 0.01 per electron mass.
The relaxation and the bands in r²SCAN+rVV10 took 1254 s on 16 CPU cores (AMD EPYC).
In our DFT code, on that code's own k-mesh, r²SCAN without rVV10 gives a gap of 2.97 eV and the hybrid with 36.5% exact exchange 5.52 eV. That share is 1/ε∞, with ε∞ = 2.74 from r²SCAN's linear response for F2-1, since this one's own ε∞ wasn't calculated. Adding the shift gives 5.49 eV.
The density of states per eV and atom, smeared by 0.1 eV, against the energy in eV from the valence top. An orbital's share counts only what lies in the atoms' spheres. Energies with no states are left out. Columns: total, Be s, Be p, Si s, Si p, Cl p, Se p.
-7.2: 0.01 0.00 0.00 0.00 0.00 0.00 0.00
-7.0: 0.21 0.00 0.00 0.05 0.00 0.04 0.00
-6.8: 0.36 0.00 0.00 0.08 0.00 0.07 0.00
-6.6: 0.03 0.00 0.00 0.01 0.00 0.01 0.00
-5.8: 0.05 0.00 0.00 0.00 0.00 0.01 0.01
-5.6: 0.23 0.00 0.00 0.00 0.00 0.06 0.05
-5.4: 0.02 0.00 0.00 0.00 0.00 0.01 0.00
-5.2: 0.02 0.00 0.00 0.00 0.00 0.01 0.00
-5.0: 0.30 0.02 0.00 0.00 0.00 0.07 0.04
-4.8: 0.62 0.04 0.00 0.00 0.00 0.15 0.09
-4.6: 0.42 0.04 0.01 0.00 0.01 0.12 0.01
-4.4: 1.05 0.06 0.02 0.00 0.06 0.32 0.00
-4.2: 1.21 0.05 0.02 0.00 0.08 0.37 0.00
-4.0: 0.66 0.02 0.02 0.00 0.04 0.21 0.00
-3.8: 0.45 0.01 0.04 0.00 0.01 0.14 0.00
-3.6: 0.42 0.01 0.04 0.00 0.00 0.13 0.00
-3.4: 0.42 0.00 0.04 0.00 0.00 0.14 0.00
-3.2: 0.49 0.01 0.04 0.00 0.00 0.17 0.00
-3.0: 0.44 0.00 0.03 0.00 0.00 0.15 0.00
-2.8: 0.56 0.00 0.03 0.00 0.00 0.20 0.00
-2.6: 0.75 0.00 0.02 0.00 0.00 0.27 0.00
-2.4: 0.99 0.00 0.02 0.00 0.00 0.37 0.00
-2.2: 1.20 0.00 0.03 0.00 0.00 0.45 0.00
-2.0: 1.23 0.00 0.03 0.00 0.00 0.48 0.00
-1.8: 1.25 0.00 0.03 0.00 0.00 0.50 0.00
-1.6: 1.31 0.00 0.03 0.00 0.00 0.54 0.00
-1.4: 1.14 0.00 0.02 0.00 0.00 0.48 0.00
-1.2: 1.31 0.00 0.01 0.00 0.00 0.56 0.00
-1.0: 1.71 0.00 0.01 0.00 0.00 0.75 0.00
-0.8: 1.37 0.00 0.00 0.00 0.00 0.61 0.00
-0.6: 0.51 0.00 0.00 0.00 0.00 0.22 0.00
-0.4: 0.45 0.00 0.00 0.00 0.00 0.19 0.00
-0.2: 0.34 0.00 0.00 0.00 0.00 0.15 0.00
0.0: 0.25 0.00 0.00 0.00 0.00 0.11 0.01
0.2: 0.02 0.00 0.00 0.00 0.00 0.01 0.00
2.8: 0.08 0.00 0.00 0.00 0.00 0.02 0.02
3.0: 0.22 0.00 0.00 0.00 0.00 0.05 0.06
3.2: 0.08 0.00 0.00 0.00 0.00 0.02 0.03
3.4: 0.19 0.00 0.00 0.00 0.00 0.04 0.06
3.6: 0.04 0.00 0.00 0.00 0.00 0.01 0.01
4.0: 0.08 0.00 0.00 0.00 0.00 0.02 0.03
4.2: 0.21 0.00 0.00 0.00 0.00 0.05 0.07
4.4: 0.01 0.00 0.00 0.00 0.00 0.00 0.01
5.6: 0.01 0.00 0.00 0.00 0.00 0.00 0.00
5.8: 0.18 0.00 0.00 0.04 0.00 0.03 0.00
6.0: 0.32 0.00 0.00 0.08 0.00 0.06 0.00
6.2: 0.10 0.00 0.00 0.02 0.00 0.02 0.00
6.4: 0.02 0.00 0.00 0.00 0.00 0.00 0.00
6.6: 0.20 0.00 0.00 0.00 0.02 0.02 0.00
6.8: 0.41 0.00 0.01 0.00 0.05 0.03 0.00
7.0: 0.55 0.01 0.03 0.00 0.06 0.04 0.00
7.2: 0.68 0.01 0.04 0.00 0.06 0.05 0.00
7.4: 0.58 0.01 0.03 0.00 0.06 0.05 0.00
7.6: 0.44 0.01 0.04 0.00 0.02 0.03 0.00
7.8: 0.48 0.02 0.06 0.00 0.01 0.03 0.00
8.0: 0.55 0.02 0.07 0.00 0.00 0.03 0.00
8.2: 0.68 0.05 0.08 0.00 0.00 0.04 0.00
8.4: 0.63 0.05 0.07 0.00 0.00 0.04 0.00
8.6: 0.68 0.06 0.06 0.00 0.00 0.04 0.00
8.8: 0.60 0.04 0.06 0.00 0.00 0.04 0.00
9.0: 0.64 0.03 0.06 0.00 0.00 0.04 0.00
9.2: 0.75 0.04 0.08 0.00 0.00 0.05 0.00
9.4: 0.70 0.02 0.07 0.00 0.00 0.04 0.00

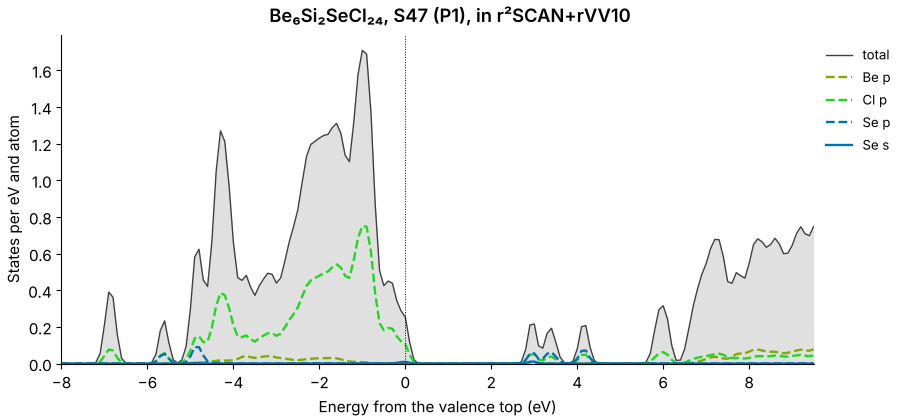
Density of states of S47, smeared by 0.1 eV. The gap on the k-mesh is 2.94 eV. The valence top has most weight on Cl p, and the conduction bottom on Se p. No bands along a path were calculated for this cell of 33 atoms.

S57, an ordered state, has 33 atoms in the cell that was calculated.
Relaxed:
P1; a 6.136, b 9.856, c 14.276, α 76.3, β 84.3, γ 83.5
Be 0.415 0.445 0.890
Be 0.254 0.468 0.720
Be 0.091 0.469 0.555
Be 0.939 0.490 0.386
Be 0.782 0.536 0.215
Be 0.615 0.657 0.050
Si 0.699 0.965 0.693
Si 0.428 0.003 0.358
Se 0.783 0.095 0.050
Cl 0.530 0.612 0.926
Cl 0.412 0.262 0.983
Cl 0.099 0.502 0.845
Cl 0.569 0.430 0.757
Cl 0.600 0.808 0.643
Cl 0.882 0.282 0.081
Cl 0.001 0.904 0.742
Cl 0.931 0.115 0.906
Cl 0.185 0.628 0.604
Cl 0.153 0.308 0.670
Cl 0.776 0.494 0.516
Cl 0.253 0.451 0.426
Cl 0.323 0.824 0.341
Cl 0.715 0.140 0.586
Cl 0.244 0.065 0.469
Cl 0.485 0.008 0.801
Cl 0.860 0.671 0.291
Cl 0.864 0.352 0.311
Cl 0.469 0.548 0.178
Cl 0.940 0.587 0.080
Cl 0.553 0.860 0.041
Cl 0.392 0.154 0.235
Cl 0.037 0.952 0.125
Cl 0.749 0.972 0.384
Be has 4 Cl at 1.97–2.09 Å; Si has 4 Cl at 2.02–2.03 Å; Se has 3 Cl at 2.14–2.17 Å.
By those neighbours, the Be polyhedra share corners and edges with one another and form chains; no two Si share an anion; no two Se share an anion. All the bonds between cations and anions together form isolated groups and chains.
Volume 25.18 Å³/atom. Energy +10.2 meV/atom above DFT's lowest, where the learned potential had +6.8 above its own lowest of these.
On the final k-mesh, 4×3×2, the largest force is 0.022 eV/Å.
The gap is 3.09 eV, and direct to within 0.005 eV.
The valence top lies at k = (0.500, 0.000, 0.000) in the calculated cell's axes, and is 92% Cl p and 5% Se s. Its inverse masses along x, y and z are 0.27, 0.67 and 0.04 per electron mass.
The conduction bottom lies at k = (0.500, 0.000, 0.500) in the calculated cell's axes, and is 50% Se p, 38% Cl p, 5% Se s, 3% Cl s and 3% Se d. Its inverse masses along x, y and z are 0.05, 0.02 and 0.01 per electron mass.
The relaxation and the bands in r²SCAN+rVV10 took 1374 s on 16 CPU cores (AMD EPYC).
In our DFT code, on that code's own k-mesh, r²SCAN without rVV10 gives a gap of 3.13 eV and the hybrid with 36.5% exact exchange 5.84 eV. That share is 1/ε∞, with ε∞ = 2.74 from r²SCAN's linear response for F2-1, since this one's own ε∞ wasn't calculated. Adding the shift gives 5.80 eV.

S73, an ordered state, has 33 atoms in the cell that was calculated.
Relaxed:
P1; a 6.381, b 9.675, c 15.011, α 103.8, β 100.2, γ 97.7
Be 0.677 0.361 0.091
Be 0.707 0.473 0.265
Be 0.832 0.479 0.439
Be 0.068 0.500 0.604
Be 0.311 0.525 0.769
Be 0.566 0.569 0.935
Si 0.147 0.990 0.279
Si 0.805 0.019 0.643
Se 0.888 0.992 0.992
Cl 0.655 0.751 0.035
Cl 0.685 0.395 0.964
Cl 0.946 0.473 0.193
Cl 0.452 0.450 0.158
Cl 0.312 0.086 0.412
Cl 0.073 0.187 0.977
Cl 0.831 0.929 0.276
Cl 0.621 0.149 0.080
Cl 0.736 0.638 0.381
Cl 0.716 0.306 0.328
Cl 0.162 0.519 0.484
Cl 0.740 0.458 0.558
Cl 0.610 0.827 0.625
Cl 0.173 0.137 0.202
Cl 0.851 0.034 0.516
Cl 0.271 0.818 0.222
Cl 0.174 0.676 0.716
Cl 0.199 0.350 0.657
Cl 0.638 0.574 0.807
Cl 0.231 0.507 0.890
Cl 0.110 0.850 0.946
Cl 0.092 0.028 0.729
Cl 0.649 0.945 0.864
Cl 0.663 0.183 0.701
Be has 4 Cl at 1.96–2.08 Å; Si has 4 Cl at 2.01–2.04 Å; Se has 3 Cl at 2.15–2.19 Å.
By those neighbours, the Be polyhedra share corners and edges with one another and form chains; no two Si share an anion; no two Se share an anion. All the bonds between cations and anions together form isolated groups and chains.
Volume 26.39 Å³/atom. Energy +10.9 meV/atom above DFT's lowest, where the learned potential had +7.3 above its own lowest of these.
On the final k-mesh, 4×3×2, the largest force is 0.027 eV/Å.
The gap is 3.21 eV, and the smallest direct one 3.25 eV.
The valence top lies at k = (0.000, 0.333, 0.500) in the calculated cell's axes, and is 93% Cl p and 5% Se s. Its inverse masses along x, y and z are 0.35, 0.19 and 0.01 per electron mass.
The conduction bottom lies at k = (0.500, 0.000, 0.500) in the calculated cell's axes, and is 50% Se p, 38% Cl p, 6% Se s and 3% Cl s. Its inverse masses along x, y and z are 0.10, 0.02 and 0.01 per electron mass.
The relaxation and the bands in r²SCAN+rVV10 took 1398 s on 16 CPU cores (AMD EPYC).
In our DFT code, on that code's own k-mesh, r²SCAN without rVV10 gives a gap of 3.22 eV and the hybrid with 36.5% exact exchange 5.87 eV. That share is 1/ε∞, with ε∞ = 2.74 from r²SCAN's linear response for F2-1, since this one's own ε∞ wasn't calculated. Adding the shift gives 5.87 eV.

S79, an ordered state, has 33 atoms in the cell that was calculated.
Relaxed:
P1; a 6.324, b 9.919, c 14.232, α 102.8, β 93.7, γ 97.1
Be 0.636 0.322 0.090
Be 0.734 0.467 0.263
Be 0.922 0.528 0.436
Be 0.181 0.553 0.591
Be 0.388 0.538 0.753
Be 0.556 0.537 0.931
Si 0.304 0.948 0.299
Si 0.721 0.088 0.655
Se 0.889 0.957 0.006
Cl 0.646 0.697 0.040
Cl 0.578 0.339 0.953
Cl 0.922 0.436 0.152
Cl 0.444 0.419 0.188
Cl 0.626 0.966 0.300
Cl 0.081 0.149 0.996
Cl 0.172 0.770 0.204
Cl 0.607 0.121 0.096
Cl 0.795 0.654 0.360
Cl 0.798 0.339 0.352
Cl 0.857 0.550 0.575
Cl 0.250 0.563 0.455
Cl 0.801 0.894 0.612
Cl 0.219 0.948 0.434
Cl 0.729 0.182 0.543
Cl 0.192 0.111 0.257
Cl 0.323 0.709 0.703
Cl 0.279 0.387 0.633
Cl 0.696 0.546 0.804
Cl 0.241 0.520 0.873
Cl 0.123 0.824 0.952
Cl 0.931 0.200 0.766
Cl 0.680 0.921 0.876
Cl 0.424 0.075 0.700
Be has 4 Cl at 1.96–2.08 Å; Si has 4 Cl at 2.01–2.03 Å; Se has 3 Cl at 2.14–2.17 Å.
By those neighbours, the Be polyhedra share corners and edges with one another and form chains; no two Si share an anion; no two Se share an anion. All the bonds between cations and anions together form isolated groups and chains.
Volume 26.06 Å³/atom. Energy +12.0 meV/atom above DFT's lowest, where the learned potential had +7.6 above its own lowest of these.
On the final k-mesh, 4×3×2, the largest force is 0.019 eV/Å.
The gap is 3.01 eV, and the smallest direct one 3.05 eV.
The valence top lies at k = (0.000, 0.333, 0.000) in the calculated cell's axes, and is 99% Cl p. Its inverse masses along x, y and z are 0.20, 0.02 and 0.08 per electron mass.
The conduction bottom lies at k = (0.500, 0.000, 0.500) in the calculated cell's axes, and is 48% Se p, 39% Cl p, 7% Se s and 3% Cl s. Its inverse masses along x, y and z are 0.08, 0.04 and 0.01 per electron mass.
The relaxation and the bands in r²SCAN+rVV10 took 1983 s on 16 CPU cores (Intel(R) Xeon(R) Processor).
In our DFT code, on that code's own k-mesh, r²SCAN without rVV10 gives a gap of 3.02 eV and the hybrid with 36.5% exact exchange 5.79 eV. That share is 1/ε∞, with ε∞ = 2.74 from r²SCAN's linear response for F2-1, since this one's own ε∞ wasn't calculated. Adding the shift gives 5.78 eV.

S8, an ordered state, has 33 atoms in the cell that was calculated.
Its relaxation, from the learned potential's structure, with the volume in Å³/atom, the pressure in GPa, the largest force in eV/Å and the energy in meV/atom above the last step's:
24.470 +0.75 0.460 +1.43
24.962 +0.55 0.451 +1.74
24.342 +0.10 0.044 +0.11
24.441 +0.01 0.068 +0.16
24.410 +0.08 0.019 0.00
Relaxed:
P1; a 6.143, b 11.779, c 12.116, α 102.3, β 102.5, γ 102.2
Be 0.694 0.946 0.944
Be 0.664 0.456 0.450
Be 0.005 0.619 0.616
Be 0.014 0.118 0.111
Be 0.341 0.288 0.281
Be 0.357 0.778 0.780
Si 0.214 0.125 0.625
Si 0.356 0.803 0.293
Se 0.022 0.465 0.000
Cl 0.038 0.963 0.007
Cl 0.776 0.470 0.624
Cl 0.904 0.610 0.944
Cl 0.674 0.102 0.048
Cl 0.291 0.469 0.888
Cl 0.221 0.131 0.793
Cl 0.776 0.312 0.870
Cl 0.583 0.927 0.769
Cl 0.346 0.622 0.667
Cl 0.119 0.135 0.286
Cl 0.998 0.967 0.520
Cl 0.017 0.776 0.730
Cl 0.531 0.138 0.597
Cl 0.435 0.798 0.462
Cl 0.105 0.265 0.585
Cl 0.882 0.609 0.444
Cl 0.679 0.298 0.345
Cl 0.484 0.793 0.954
Cl 0.434 0.661 0.196
Cl 0.323 0.443 0.384
Cl 0.548 0.956 0.275
Cl 0.802 0.460 0.137
Cl 0.018 0.794 0.236
Cl 0.238 0.269 0.103
Be has 4 Cl at 2.02–2.06 Å; Si has 4 Cl at 2.01–2.04 Å; Se has 4 Cl at 2.15–2.36 Å.
By those neighbours, the Be polyhedra share edges with one another and form chains; no two Si share an anion; no two Se share an anion. All the bonds between cations and anions together form isolated groups and chains.

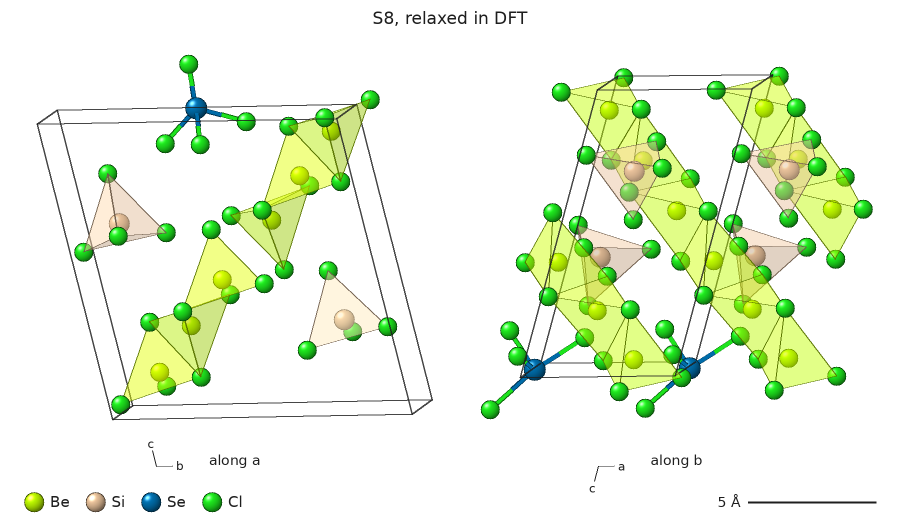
S8, relaxed in DFT, seen along a (left) and along b (right), with its conventional cell outlined. Polyhedra are drawn round Be and Si.

Volume 24.41 Å³/atom. Energy +5.0 meV/atom above DFT's lowest, where the learned potential had +4.6 above its own lowest of these.
On the final k-mesh, 4×2×2, the largest force is 0.016 eV/Å.
The gap is 2.91 eV, and the smallest direct one 2.94 eV.
The valence top lies at k = (0.000, 0.500, 0.500) in the calculated cell's axes, and is 86% Cl p and 10% Se s. Its inverse masses along x, y and z are 0.13, 0.03 and 0.05 per electron mass.
The conduction bottom lies at k = (0.500, 0.500, 0.500) in the calculated cell's axes, and is 50% Se p, 38% Cl p and 7% Se s. Its inverse masses along x, y and z are 0.06, 0.10 and 0.00 per electron mass.
The relaxation and the bands in r²SCAN+rVV10 took 2311 s on 16 CPU cores (Intel(R) Xeon(R) Processor).
In our DFT code, on that code's own k-mesh, r²SCAN without rVV10 gives a gap of 2.93 eV and the hybrid with 36.5% exact exchange 5.47 eV. That share is 1/ε∞, with ε∞ = 2.74 from r²SCAN's linear response for F2-1, since this one's own ε∞ wasn't calculated. Adding the shift gives 5.45 eV.
The density of states per eV and atom, smeared by 0.1 eV, against the energy in eV from the valence top. An orbital's share counts only what lies in the atoms' spheres. Energies with no states are left out. Columns: total, Be s, Be p, Si s, Si p, Cl p, Se p.
-7.4: 0.02 0.00 0.00 0.01 0.00 0.00 0.00
-7.2: 0.30 0.00 0.00 0.07 0.00 0.06 0.00
-7.0: 0.27 0.00 0.00 0.06 0.00 0.05 0.00
-6.8: 0.01 0.00 0.00 0.00 0.00 0.00 0.00
-5.8: 0.09 0.00 0.00 0.00 0.00 0.02 0.02
-5.6: 0.20 0.00 0.00 0.00 0.00 0.05 0.04
-5.4: 0.02 0.00 0.00 0.00 0.00 0.00 0.00
-5.2: 0.20 0.00 0.00 0.00 0.00 0.05 0.04
-5.0: 0.34 0.01 0.00 0.00 0.00 0.08 0.06
-4.8: 0.90 0.07 0.02 0.00 0.01 0.25 0.03
-4.6: 1.27 0.09 0.01 0.00 0.05 0.38 0.01
-4.4: 1.27 0.04 0.01 0.00 0.09 0.39 0.01
-4.2: 0.46 0.01 0.02 0.00 0.03 0.15 0.00
-4.0: 0.41 0.01 0.03 0.00 0.00 0.13 0.00
-3.8: 0.60 0.00 0.05 0.00 0.00 0.19 0.00
-3.6: 0.41 0.00 0.04 0.00 0.00 0.14 0.00
-3.4: 0.54 0.00 0.05 0.00 0.00 0.18 0.00
-3.2: 0.31 0.00 0.03 0.00 0.00 0.11 0.00
-3.0: 0.35 0.00 0.02 0.00 0.00 0.13 0.00
-2.8: 0.69 0.00 0.01 0.00 0.00 0.25 0.00
-2.6: 1.11 0.00 0.02 0.00 0.00 0.41 0.00
-2.4: 1.28 0.00 0.03 0.00 0.00 0.49 0.00
-2.2: 1.30 0.00 0.03 0.00 0.00 0.51 0.00
-2.0: 1.45 0.00 0.03 0.00 0.00 0.59 0.00
-1.8: 1.37 0.00 0.03 0.00 0.00 0.57 0.00
-1.6: 1.17 0.00 0.01 0.00 0.00 0.49 0.00
-1.4: 1.57 0.00 0.01 0.00 0.00 0.68 0.00
-1.2: 1.47 0.00 0.00 0.00 0.00 0.65 0.00
-1.0: 0.84 0.00 0.00 0.00 0.00 0.37 0.00
-0.8: 0.25 0.00 0.00 0.00 0.00 0.11 0.00
-0.6: 0.34 0.00 0.00 0.00 0.00 0.14 0.00
-0.4: 0.54 0.00 0.00 0.00 0.00 0.23 0.00
-0.2: 0.22 0.00 0.00 0.00 0.00 0.09 0.00
0.0: 0.21 0.00 0.00 0.00 0.00 0.09 0.00
0.2: 0.01 0.00 0.00 0.00 0.00 0.01 0.00
2.8: 0.10 0.00 0.00 0.00 0.00 0.02 0.03
3.0: 0.22 0.00 0.00 0.00 0.00 0.05 0.06
3.2: 0.24 0.00 0.00 0.00 0.00 0.05 0.08
3.4: 0.05 0.00 0.00 0.00 0.00 0.01 0.02
4.0: 0.12 0.00 0.00 0.00 0.00 0.03 0.04
4.2: 0.17 0.00 0.00 0.00 0.00 0.04 0.06
5.4: 0.01 0.00 0.00 0.00 0.00 0.00 0.00
5.6: 0.25 0.00 0.00 0.06 0.00 0.05 0.00
5.8: 0.33 0.00 0.00 0.08 0.00 0.06 0.00
6.0: 0.02 0.00 0.00 0.00 0.00 0.00 0.00
6.2: 0.01 0.00 0.00 0.00 0.00 0.00 0.00
6.4: 0.11 0.00 0.00 0.00 0.01 0.01 0.00
6.6: 0.48 0.00 0.01 0.00 0.06 0.04 0.00
6.8: 0.69 0.00 0.01 0.00 0.09 0.06 0.00
7.0: 0.51 0.00 0.01 0.00 0.06 0.04 0.00
7.2: 0.42 0.01 0.03 0.00 0.02 0.03 0.00
7.4: 0.54 0.02 0.05 0.00 0.01 0.04 0.00
7.6: 0.70 0.03 0.08 0.00 0.01 0.04 0.00
7.8: 0.78 0.04 0.09 0.00 0.01 0.05 0.00
8.0: 0.65 0.05 0.07 0.00 0.01 0.04 0.00
8.2: 0.57 0.04 0.06 0.00 0.00 0.03 0.00
8.4: 0.59 0.04 0.06 0.00 0.00 0.04 0.00
8.6: 0.60 0.04 0.06 0.00 0.00 0.04 0.00
8.8: 0.64 0.03 0.07 0.00 0.00 0.04 0.00
9.0: 0.67 0.03 0.07 0.00 0.00 0.04 0.00
9.2: 0.75 0.02 0.09 0.00 0.00 0.05 0.00

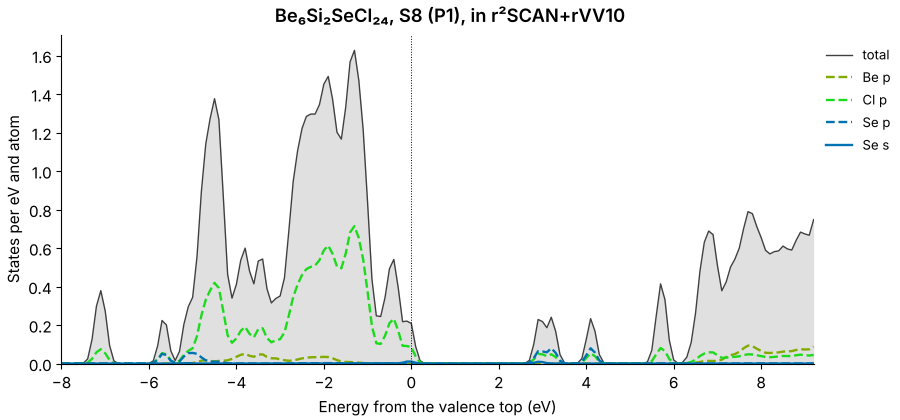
Density of states of S8, smeared by 0.1 eV. The gap on the k-mesh is 2.91 eV. The valence top has most weight on Cl p, and the conduction bottom on Se p. No bands along a path were calculated for this cell of 33 atoms.

S9, an ordered state, has 33 atoms in the cell that was calculated.
Its relaxation, from the learned potential's structure, with the volume in Å³/atom, the pressure in GPa, the largest force in eV/Å and the energy in meV/atom above the last step's:
26.576 +0.73 0.589 +1.33
27.111 +0.54 0.580 +1.40
26.732 +0.08 0.051 +0.06
26.727 +0.05 0.042 +0.03
26.753 +0.07 0.007 0.00
Relaxed:
P1; a 9.206, b 9.260, c 12.185, α 103.9, β 100.1, γ 113.3
Be 0.897 0.943 0.429
Be 0.640 0.687 0.431
Be 0.247 0.656 0.384
Be 0.889 0.288 0.381
Be 0.540 0.303 0.434
Be 0.283 0.048 0.433
Si 0.856 0.061 0.937
Si 0.586 0.494 0.994
Se 0.112 0.682 0.700
Cl 0.022 0.029 0.048
Cl 0.707 0.120 0.021
Cl 0.714 0.845 0.798
Cl 0.745 0.932 0.533
Cl 0.502 0.396 0.814
Cl 0.296 0.213 0.345
Cl 0.418 0.607 0.314
Cl 0.133 0.044 0.537
Cl 0.450 0.323 0.059
Cl 0.559 0.703 0.049
Cl 0.829 0.552 0.048
Cl 0.325 0.746 0.559
Cl 0.978 0.245 0.876
Cl 0.211 0.823 0.310
Cl 0.655 0.262 0.313
Cl 0.870 0.053 0.308
Cl 0.963 0.354 0.556
Cl 0.936 0.607 0.799
Cl 0.290 0.624 0.792
Cl 0.522 0.160 0.538
Cl 0.231 0.950 0.802
Cl 0.808 0.693 0.341
Cl 0.640 0.547 0.537
Cl 0.032 0.436 0.302
Be has 4 Cl at 1.97–2.07 Å; Si has 4 Cl at 2.02–2.03 Å; Se has 3 Cl at 2.14–2.19 Å.
By those neighbours, the Be polyhedra share corners and edges with one another and form sheets; no two Si share an anion; no two Se share an anion. All the bonds between cations and anions together form isolated groups and sheets.

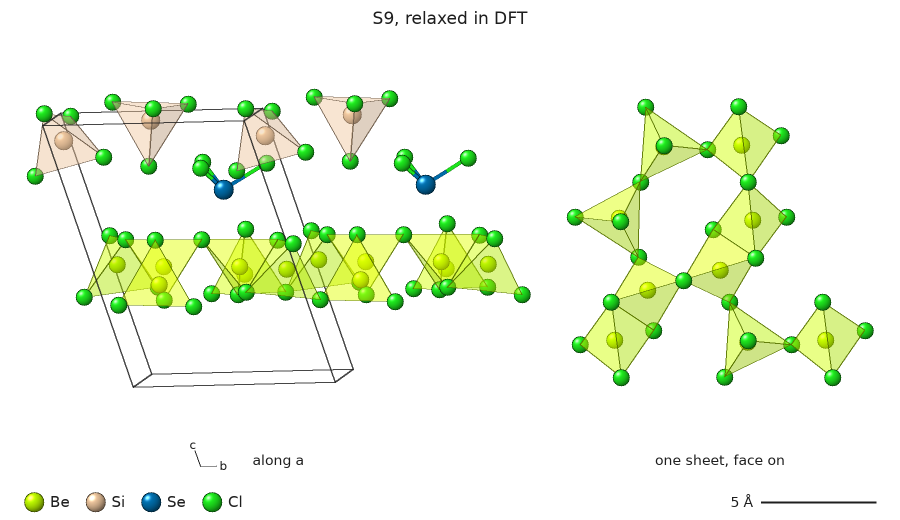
S9, relaxed in DFT, seen along a (left) and as one sheet, face on (right), with its conventional cell outlined. Polyhedra are drawn round Be and Si.

Volume 26.75 Å³/atom. Energy +9.5 meV/atom above DFT's lowest, where the learned potential had +4.8 above its own lowest of these.
On the final k-mesh, 3×3×2, the largest force is 0.006 eV/Å.
The gap is 3.05 eV, and direct.
The valence top lies at k = (0.000, 0.000, 0.500) in the calculated cell's axes, and is 99% Cl p. Its inverse masses along x, y and z are 0.55, 0.60 and 0.01 per electron mass.
The conduction bottom lies at k = (0.000, 0.000, 0.500) in the calculated cell's axes, and is 49% Se p, 39% Cl p, 6% Se s and 3% Se d. Its inverse masses along x, y and z are 0.05, 0.05 and 0.03 per electron mass.
The relaxation and the bands in r²SCAN+rVV10 took 823 s on 16 CPU cores (AMD EPYC).
In our DFT code, on that code's own k-mesh, r²SCAN without rVV10 gives a gap of 3.06 eV and the hybrid with 36.5% exact exchange 5.91 eV. That share is 1/ε∞, with ε∞ = 2.74 from r²SCAN's linear response for F2-1, since this one's own ε∞ wasn't calculated. Adding the shift gives 5.90 eV.
The density of states per eV and atom, smeared by 0.1 eV, against the energy in eV from the valence top. An orbital's share counts only what lies in the atoms' spheres. Energies with no states are left out. Columns: total, Be s, Be p, Si s, Si p, Cl p, Se p.
-6.8: 0.02 0.00 0.00 0.01 0.00 0.00 0.00
-6.6: 0.35 0.00 0.00 0.08 0.00 0.07 0.00
-6.4: 0.23 0.00 0.00 0.05 0.00 0.05 0.00
-6.2: 0.01 0.00 0.00 0.00 0.00 0.00 0.00
-5.8: 0.01 0.00 0.00 0.00 0.00 0.00 0.00
-5.6: 0.26 0.00 0.00 0.00 0.00 0.06 0.06
-5.4: 0.31 0.00 0.00 0.00 0.00 0.07 0.07
-5.2: 0.02 0.00 0.00 0.00 0.00 0.00 0.00
-5.0: 0.09 0.00 0.00 0.00 0.00 0.02 0.02
-4.8: 0.26 0.01 0.00 0.00 0.00 0.06 0.05
-4.6: 0.24 0.03 0.01 0.00 0.00 0.07 0.00
-4.4: 0.09 0.01 0.00 0.00 0.00 0.03 0.00
-4.2: 0.44 0.05 0.01 0.00 0.01 0.13 0.00
-4.0: 1.01 0.04 0.01 0.00 0.08 0.31 0.00
-3.8: 1.15 0.03 0.01 0.00 0.10 0.36 0.00
-3.6: 0.50 0.02 0.02 0.00 0.02 0.16 0.00
-3.4: 0.28 0.01 0.02 0.00 0.00 0.09 0.00
-3.2: 0.29 0.01 0.02 0.00 0.00 0.09 0.00
-3.0: 0.62 0.02 0.04 0.00 0.00 0.20 0.00
-2.8: 0.45 0.01 0.03 0.00 0.00 0.15 0.00
-2.6: 0.69 0.01 0.04 0.00 0.00 0.24 0.00
-2.4: 0.81 0.00 0.03 0.00 0.00 0.29 0.00
-2.2: 0.87 0.00 0.03 0.00 0.00 0.31 0.00
-2.0: 1.12 0.00 0.03 0.00 0.00 0.42 0.00
-1.8: 1.29 0.00 0.03 0.00 0.00 0.49 0.00
-1.6: 1.23 0.00 0.03 0.00 0.00 0.48 0.00
-1.4: 1.30 0.00 0.03 0.00 0.00 0.53 0.00
-1.2: 1.11 0.00 0.02 0.00 0.00 0.46 0.00
-1.0: 1.08 0.00 0.02 0.00 0.00 0.45 0.00
-0.8: 1.62 0.00 0.01 0.00 0.00 0.70 0.00
-0.6: 1.73 0.00 0.01 0.00 0.00 0.75 0.00
-0.4: 1.24 0.00 0.01 0.00 0.00 0.54 0.00
-0.2: 0.88 0.00 0.00 0.00 0.00 0.39 0.00
0.0: 0.23 0.00 0.00 0.00 0.00 0.10 0.00
0.2: 0.01 0.00 0.00 0.00 0.00 0.00 0.00
2.8: 0.01 0.00 0.00 0.00 0.00 0.00 0.00
3.0: 0.20 0.00 0.00 0.00 0.00 0.04 0.06
3.2: 0.09 0.00 0.00 0.00 0.00 0.02 0.03
3.4: 0.27 0.00 0.00 0.00 0.00 0.06 0.09
3.6: 0.31 0.00 0.00 0.00 0.00 0.07 0.11
3.8: 0.01 0.00 0.00 0.00 0.00 0.00 0.00
6.0: 0.05 0.00 0.00 0.01 0.00 0.01 0.00
6.2: 0.27 0.00 0.00 0.06 0.00 0.05 0.00
6.4: 0.27 0.00 0.00 0.07 0.00 0.05 0.00
6.6: 0.02 0.00 0.00 0.01 0.00 0.00 0.00
7.0: 0.05 0.00 0.00 0.00 0.01 0.00 0.00
7.2: 0.50 0.00 0.01 0.00 0.06 0.04 0.00
7.4: 0.81 0.01 0.02 0.00 0.10 0.07 0.00
7.6: 0.70 0.01 0.03 0.00 0.08 0.06 0.00
7.8: 0.41 0.01 0.03 0.00 0.02 0.02 0.00
8.0: 0.48 0.02 0.05 0.00 0.01 0.02 0.00
8.2: 0.49 0.01 0.05 0.00 0.00 0.02 0.00
8.4: 0.64 0.02 0.06 0.00 0.00 0.03 0.00
8.6: 0.64 0.02 0.06 0.00 0.00 0.04 0.00
8.8: 0.74 0.03 0.07 0.00 0.00 0.04 0.00
9.0: 0.79 0.03 0.07 0.00 0.00 0.05 0.00
9.2: 0.83 0.04 0.07 0.00 0.00 0.05 0.00
9.4: 0.87 0.05 0.07 0.00 0.00 0.06 0.00
9.6: 0.74 0.04 0.05 0.00 0.00 0.05 0.00

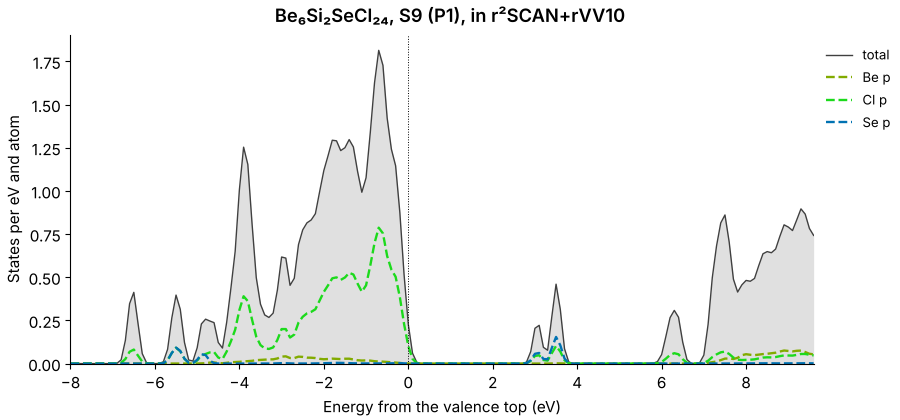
Density of states of S9, smeared by 0.1 eV. The gap on the k-mesh is 3.05 eV. The valence top has most weight on Cl p, and the conduction bottom on Se p. No bands along a path were calculated for this cell of 33 atoms.
